# The electronic structure of Mg5Zn8Sn5O4F28, state by state

The nominal charges in Mg5Zn8Sn5O4F28 are Mg +2, Zn +2, Sn +2, O -2 and F -1. A search with a learned interatomic potential found its low states, of which a few were chosen to stand for the rest. The states were relaxed in DFT (VASP 6.6.1, r²SCAN+rVV10, PAW, a cutoff of 600 eV, no spin-orbit coupling and no U), keeping their symmetry. They were picked by the potential's energies, as the lowest states of the close polymorphs and of some unlike ones, with samples of the orderings, so some low states are left out. The relaxations used a coarser k-mesh than the final energies and bands. A structure is given by its space group, its conventional cell in Å and degrees, and one atom of each site, with its Wyckoff position and fractional coordinates. Wave vectors and meshes refer to the primitive cell that was calculated, which isn't always the one printed. An atom's neighbours are those within 1.2 times the distance of its nearest, with each distance scaled by the two atoms' covalent radii, and any within the sum of those radii.

F1-1, one ordering of polymorph F1, has 50 atoms in the cell that was calculated.
Its relaxation, from the learned potential's structure, with the volume in Å³/atom, the pressure in GPa, the largest force in eV/Å and the energy in meV/atom above the last step's:
12.806 +0.34 0.363 +0.96
12.552 +1.75 0.390 +1.43
12.722 +0.18 0.062 +0.08
12.718 +0.07 0.079 +0.09
12.729 0.00 0.028 0.00
Relaxed:
P1; a 6.460, b 9.990, c 10.483, α 70.9, β 89.7, γ 84.8
Mg 0.406 0.332 0.203
Mg 0.893 0.339 0.046
Mg 0.447 0.999 0.168
Mg 0.450 0.957 0.889
Mg 0.950 0.001 0.016
Zn 0.935 0.017 0.320
Zn 0.408 0.328 0.883
Zn 0.660 0.649 0.764
Zn 0.670 0.668 0.126
Zn 0.429 0.969 0.473
Zn 0.900 0.355 0.737
Zn 0.877 0.388 0.333
Zn 0.608 0.638 0.441
Sn 0.838 0.025 0.669
Sn 0.226 0.631 0.946
Sn 0.326 0.318 0.559
Sn 0.092 0.681 0.284
Sn 0.197 0.609 0.645
O 0.796 0.596 0.314
O 0.413 0.541 0.823
O 0.362 0.539 0.501
O 0.193 0.372 0.728
F 0.855 0.503 0.110
F 0.869 0.486 0.866
F 0.600 0.331 0.344
F 0.200 0.372 0.044
F 0.398 0.127 0.274
F 0.406 0.117 0.972
F 0.746 0.020 0.160
F 0.934 0.224 0.239
F 0.847 0.804 0.732
F 0.436 0.544 0.121
F 0.595 0.314 0.055
F 0.155 0.960 0.889
F 0.478 0.845 0.090
F 0.473 0.771 0.603
F 0.945 0.207 0.946
F 0.528 0.749 0.904
F 0.184 0.392 0.310
F 0.767 0.562 0.616
F 0.739 0.995 0.885
F 0.715 0.017 0.466
F 0.501 0.004 0.690
F 0.627 0.293 0.748
F 0.912 0.795 0.090
F 0.937 0.807 0.389
F 0.962 0.338 0.532
F 0.483 0.845 0.347
F 0.135 0.004 0.474
F 0.142 0.981 0.171
Mg has 6 F at 1.91–2.05 Å; Zn has 4 to 6 O/F at 1.90–2.28 Å (uncounted ones from 2.21); Sn has 3 or 4 O/F at 2.09–2.35 Å.
By those neighbours, the Mg polyhedra share corners and edges with one another and form chains; the Zn polyhedra share corners and edges with one another and form sheets; the Sn polyhedra share corners and edges with one another and form isolated groups. All the bonds between cations and anions together form a three-dimensional network.

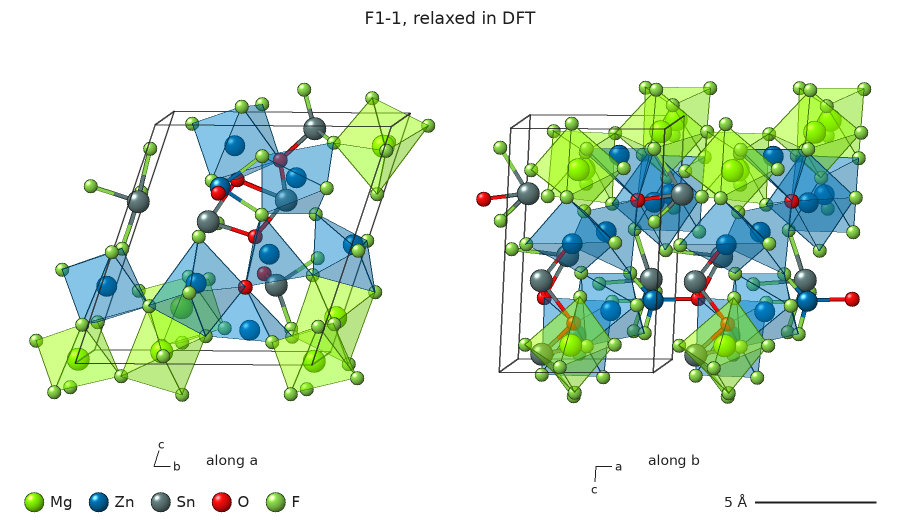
F1-1, relaxed in DFT, seen along a (left) and along b (right), with its conventional cell outlined. Polyhedra are drawn round Mg and Zn where four to nine neighbours enclose it.

Volume 12.73 Å³/atom. Energy 0.0 meV/atom above DFT's lowest, where the learned potential had 0.0 above its own lowest of these.
On the final k-mesh, 4×3×3, the largest force is 0.018 eV/Å.
The gap is 3.21 eV, and the smallest direct one 3.22 eV.
The valence top lies at k = (0.500, 0.000, 0.000) in the calculated cell's axes, and is 38% O p, 24% Sn s, 18% Sn p and 15% F p. Its inverse masses along x, y and z are 0.12, 0.05 and 0.03 per electron mass.
The conduction bottom lies at k = (0.500, 0.333, 0.000) in the calculated cell's axes, and is 28% Sn p, 23% Zn s, 15% F p, 10% F s and 8% O p. Its inverse masses along x, y and z are 1.02, 0.67 and 0.76 per electron mass.
The relaxation and the bands in r²SCAN+rVV10 took 7766 s on 16 CPU cores (AMD EPYC).
In our DFT code, on that code's own k-mesh, r²SCAN without rVV10 gives a gap of 3.28 eV and the hybrid with 34.3% exact exchange 5.45 eV. That share is 1/ε∞, with ε∞ = 2.92 from r²SCAN's linear response for this state. Adding the shift gives 5.38 eV.
The bands nearest the valence top, in eV from it:
Γ: -2.02 -2.00 -1.85 -1.60 -1.26 -0.92 -0.66 -0.03 3.57 3.67 3.92 4.11 4.25 4.28 4.71 4.89
X: -1.93 -1.89 -1.63 -1.42 -1.24 -0.86 -0.67 0.00 3.37 3.59 3.92 4.03 4.29 4.52 4.54 4.64
Y: -2.04 -2.00 -1.65 -1.57 -1.29 -1.07 -0.57 -0.01 3.27 3.42 4.03 4.11 4.33 4.53 4.77 4.99
Z: -2.05 -2.02 -1.60 -1.54 -1.47 -0.94 -0.65 -0.04 3.52 3.67 3.76 4.09 4.26 4.44 4.78 4.89
R_2: -1.95 -1.90 -1.68 -1.39 -1.22 -0.89 -0.62 -0.01 3.22 3.53 3.62 3.85 4.44 4.49 4.75 4.87
T_2: -2.06 -2.01 -1.59 -1.48 -1.36 -1.14 -0.57 -0.02 3.24 3.44 3.82 4.07 4.30 4.67 5.02 5.09
U_2: -1.94 -1.91 -1.67 -1.39 -1.23 -0.84 -0.66 -0.01 3.17 3.65 3.93 4.08 4.32 4.36 4.54 4.89
V_2: -1.93 -1.89 -1.62 -1.42 -1.22 -0.91 -0.62 -0.01 3.26 3.53 3.77 3.97 4.27 4.46 4.51 4.81
0.2 of the way from Γ to X: -2.02 -1.97 -1.81 -1.60 -1.25 -0.92 -0.66 -0.03 3.54 3.69 3.93 4.09 4.26 4.30 4.69 4.77
0.4 of the way from Γ to X: -2.01 -1.94 -1.70 -1.60 -1.25 -0.90 -0.66 -0.02 3.48 3.70 3.94 4.04 4.29 4.36 4.57 4.66
0.6 of the way from Γ to X: -1.98 -1.91 -1.63 -1.56 -1.24 -0.88 -0.66 -0.01 3.43 3.64 3.95 4.08 4.30 4.38 4.49 4.63
0.8 of the way from Γ to X: -1.95 -1.90 -1.63 -1.46 -1.24 -0.86 -0.67 0.00 3.39 3.59 3.94 4.07 4.26 4.45 4.54 4.61
0.2 of the way from Y to Γ: -2.04 -2.00 -1.67 -1.58 -1.28 -1.06 -0.57 -0.01 3.30 3.43 4.00 4.11 4.34 4.51 4.77 4.99
0.4 of the way from Y to Γ: -2.04 -2.00 -1.71 -1.59 -1.27 -1.02 -0.59 -0.02 3.37 3.47 3.97 4.13 4.32 4.47 4.77 4.98
0.6 of the way from Y to Γ: -2.04 -2.00 -1.77 -1.60 -1.26 -0.98 -0.62 -0.02 3.47 3.53 3.94 4.14 4.24 4.45 4.75 4.94
0.8 of the way from Y to Γ: -2.03 -2.00 -1.83 -1.60 -1.26 -0.94 -0.65 -0.03 3.54 3.62 3.93 4.14 4.18 4.37 4.72 4.90
0.2 of the way from Γ to Z: -2.02 -2.00 -1.83 -1.60 -1.27 -0.93 -0.66 -0.03 3.56 3.67 3.91 4.09 4.25 4.33 4.68 4.91
0.4 of the way from Γ to Z: -2.02 -2.02 -1.78 -1.60 -1.30 -0.93 -0.66 -0.03 3.55 3.66 3.85 4.10 4.23 4.41 4.65 4.91
0.6 of the way from Γ to Z: -2.04 -2.02 -1.70 -1.60 -1.35 -0.93 -0.65 -0.04 3.54 3.67 3.79 4.13 4.22 4.45 4.68 4.89
0.8 of the way from Γ to Z: -2.05 -2.02 -1.61 -1.59 -1.42 -0.94 -0.65 -0.04 3.52 3.67 3.76 4.11 4.24 4.44 4.75 4.88
0.2 of the way from R_2 to Γ: -1.96 -1.91 -1.66 -1.42 -1.22 -0.90 -0.62 -0.01 3.25 3.54 3.63 3.90 4.33 4.51 4.76 4.94
0.4 of the way from R_2 to Γ: -1.98 -1.93 -1.64 -1.50 -1.24 -0.93 -0.62 -0.01 3.33 3.57 3.68 3.96 4.29 4.46 4.75 5.03
0.6 of the way from R_2 to Γ: -2.00 -1.95 -1.67 -1.58 -1.26 -0.94 -0.63 -0.02 3.42 3.64 3.77 3.96 4.30 4.52 4.69 4.92
0.8 of the way from R_2 to Γ: -2.02 -1.97 -1.79 -1.60 -1.26 -0.93 -0.65 -0.03 3.53 3.65 3.89 4.03 4.22 4.47 4.74 4.79
0.2 of the way from Γ to T_2: -2.02 -2.00 -1.82 -1.60 -1.26 -0.94 -0.65 -0.03 3.56 3.60 3.93 4.08 4.19 4.42 4.76 4.89
0.4 of the way from Γ to T_2: -2.03 -2.00 -1.74 -1.59 -1.28 -0.99 -0.62 -0.03 3.43 3.60 3.80 4.14 4.21 4.56 4.82 4.96
0.6 of the way from Γ to T_2: -2.04 -2.01 -1.65 -1.58 -1.31 -1.05 -0.60 -0.03 3.33 3.56 3.75 4.12 4.27 4.66 4.89 5.05
0.8 of the way from Γ to T_2: -2.05 -2.01 -1.60 -1.53 -1.34 -1.12 -0.58 -0.02 3.26 3.47 3.79 4.08 4.30 4.67 4.99 5.08
0.2 of the way from U_2 to Γ: -1.97 -1.91 -1.66 -1.42 -1.24 -0.86 -0.66 -0.01 3.22 3.65 3.93 4.08 4.30 4.40 4.56 4.74
0.4 of the way from U_2 to Γ: -2.01 -1.92 -1.64 -1.51 -1.25 -0.89 -0.66 -0.01 3.36 3.63 3.91 4.05 4.24 4.45 4.61 4.69
0.6 of the way from U_2 to Γ: -2.03 -1.95 -1.68 -1.59 -1.26 -0.91 -0.66 -0.02 3.50 3.66 3.87 4.01 4.24 4.49 4.62 4.76
0.8 of the way from U_2 to Γ: -2.03 -1.97 -1.79 -1.60 -1.26 -0.92 -0.66 -0.03 3.56 3.69 3.88 4.03 4.25 4.39 4.67 4.86
0.2 of the way from Γ to V_2: -2.04 -1.97 -1.79 -1.60 -1.25 -0.94 -0.64 -0.03 3.53 3.62 3.92 4.12 4.22 4.36 4.71 4.81
0.4 of the way from Γ to V_2: -2.03 -1.94 -1.66 -1.59 -1.24 -0.96 -0.62 -0.02 3.43 3.59 3.83 4.12 4.30 4.44 4.63 4.79
0.6 of the way from Γ to V_2: -1.99 -1.91 -1.62 -1.51 -1.22 -0.96 -0.61 -0.01 3.33 3.60 3.73 4.14 4.28 4.39 4.59 4.86
0.8 of the way from Γ to V_2: -1.95 -1.90 -1.62 -1.44 -1.22 -0.93 -0.61 -0.01 3.28 3.56 3.73 4.06 4.27 4.37 4.56 4.84
The density of states per eV and atom, smeared by 0.1 eV, against the energy in eV from the valence top. An orbital's share counts only what lies in the atoms' spheres. Energies with no states are left out. Columns: total, O p, F p, Zn s, Zn p, Zn d, Sn p.
-8.0: 0.25 0.01 0.10 0.00 0.00 0.02 0.00
-7.8: 0.24 0.01 0.09 0.01 0.00 0.02 0.00
-7.6: 0.29 0.01 0.12 0.01 0.00 0.05 0.00
-7.4: 0.51 0.02 0.22 0.02 0.00 0.10 0.00
-7.2: 0.66 0.03 0.29 0.02 0.01 0.15 0.00
-7.0: 0.70 0.02 0.31 0.02 0.01 0.18 0.00
-6.8: 0.87 0.02 0.38 0.02 0.01 0.27 0.01
-6.6: 1.07 0.03 0.45 0.01 0.01 0.35 0.01
-6.4: 1.12 0.03 0.45 0.01 0.01 0.39 0.01
-6.2: 1.06 0.03 0.43 0.01 0.01 0.38 0.01
-6.0: 1.11 0.03 0.44 0.01 0.01 0.42 0.01
-5.8: 1.20 0.03 0.46 0.01 0.01 0.50 0.01
-5.6: 1.23 0.03 0.44 0.01 0.01 0.55 0.01
-5.4: 1.30 0.02 0.47 0.01 0.01 0.60 0.01
-5.2: 1.28 0.02 0.49 0.01 0.01 0.56 0.01
-5.0: 1.37 0.02 0.57 0.01 0.01 0.55 0.01
-4.8: 1.31 0.03 0.63 0.01 0.01 0.43 0.01
-4.6: 1.29 0.03 0.71 0.00 0.01 0.32 0.01
-4.4: 1.25 0.03 0.76 0.00 0.01 0.23 0.01
-4.2: 1.32 0.03 0.84 0.00 0.01 0.21 0.01
-4.0: 1.39 0.03 0.91 0.00 0.01 0.21 0.01
-3.8: 1.33 0.03 0.88 0.00 0.01 0.20 0.01
-3.6: 1.12 0.04 0.73 0.00 0.00 0.18 0.01
-3.4: 0.80 0.04 0.47 0.00 0.00 0.17 0.01
-3.2: 0.71 0.05 0.34 0.00 0.00 0.20 0.01
-3.0: 0.51 0.05 0.22 0.00 0.00 0.16 0.01
-2.8: 0.41 0.06 0.16 0.00 0.00 0.13 0.01
-2.6: 0.39 0.09 0.12 0.00 0.00 0.10 0.01
-2.4: 0.18 0.06 0.05 0.00 0.00 0.04 0.00
-2.2: 0.23 0.08 0.05 0.00 0.01 0.05 0.00
-2.0: 0.36 0.14 0.06 0.00 0.01 0.08 0.00
-1.8: 0.15 0.05 0.03 0.00 0.00 0.03 0.00
-1.6: 0.23 0.06 0.05 0.00 0.00 0.04 0.01
-1.4: 0.18 0.03 0.05 0.00 0.00 0.01 0.01
-1.2: 0.14 0.02 0.03 0.00 0.00 0.01 0.01
-1.0: 0.12 0.03 0.02 0.00 0.00 0.00 0.01
-0.8: 0.10 0.02 0.02 0.00 0.00 0.00 0.01
-0.6: 0.15 0.03 0.02 0.00 0.00 0.00 0.01
-0.4: 0.01 0.00 0.00 0.00 0.00 0.00 0.00
-0.2: 0.03 0.01 0.00 0.00 0.00 0.00 0.00
0.0: 0.16 0.04 0.02 0.00 0.00 0.00 0.02
0.2: 0.02 0.00 0.00 0.00 0.00 0.00 0.00
3.2: 0.08 0.00 0.01 0.00 0.00 0.00 0.02
3.4: 0.16 0.01 0.01 0.01 0.00 0.00 0.04
3.6: 0.17 0.01 0.02 0.02 0.00 0.00 0.04
3.8: 0.15 0.00 0.02 0.01 0.00 0.00 0.04
4.0: 0.18 0.01 0.02 0.02 0.00 0.00 0.04
4.2: 0.19 0.01 0.02 0.02 0.00 0.00 0.05
4.4: 0.20 0.01 0.02 0.02 0.00 0.00 0.05
4.6: 0.19 0.01 0.02 0.01 0.00 0.00 0.05
4.8: 0.19 0.01 0.02 0.02 0.00 0.00 0.05
5.0: 0.16 0.01 0.02 0.02 0.00 0.00 0.04
5.2: 0.17 0.01 0.02 0.02 0.00 0.00 0.05
5.4: 0.18 0.01 0.02 0.02 0.00 0.00 0.05
5.6: 0.22 0.01 0.03 0.03 0.00 0.00 0.05
5.8: 0.26 0.01 0.03 0.04 0.01 0.00 0.06
6.0: 0.21 0.01 0.03 0.04 0.00 0.00 0.04
6.2: 0.19 0.01 0.02 0.04 0.00 0.00 0.04
6.4: 0.28 0.01 0.04 0.05 0.01 0.00 0.06
6.6: 0.25 0.01 0.03 0.05 0.01 0.00 0.05
6.8: 0.22 0.01 0.03 0.05 0.01 0.00 0.04
7.0: 0.19 0.01 0.02 0.04 0.01 0.00 0.04
7.2: 0.25 0.02 0.03 0.04 0.01 0.00 0.05
7.4: 0.24 0.02 0.02 0.03 0.01 0.00 0.06
7.6: 0.17 0.01 0.02 0.02 0.01 0.00 0.04
7.8: 0.08 0.00 0.01 0.01 0.00 0.00 0.02
8.0: 0.17 0.01 0.02 0.02 0.01 0.00 0.02
8.2: 0.20 0.01 0.02 0.01 0.02 0.00 0.02
8.4: 0.21 0.01 0.02 0.01 0.02 0.00 0.02
8.6: 0.24 0.01 0.02 0.01 0.02 0.00 0.02
8.8: 0.26 0.01 0.03 0.01 0.03 0.00 0.02
9.0: 0.23 0.01 0.02 0.01 0.02 0.00 0.02
9.2: 0.22 0.01 0.02 0.01 0.02 0.00 0.01
9.4: 0.27 0.01 0.03 0.01 0.03 0.00 0.01
9.6: 0.27 0.01 0.03 0.01 0.03 0.00 0.01
9.8: 0.27 0.01 0.03 0.01 0.03 0.00 0.01
10.0: 0.27 0.01 0.03 0.01 0.03 0.00 0.01
10.2: 0.31 0.01 0.03 0.01 0.04 0.00 0.01
10.4: 0.31 0.01 0.03 0.01 0.04 0.00 0.01
10.6: 0.30 0.01 0.03 0.01 0.03 0.00 0.01
10.8: 0.29 0.01 0.03 0.01 0.03 0.00 0.01
11.0: 0.30 0.01 0.03 0.01 0.03 0.00 0.01
11.2: 0.33 0.01 0.04 0.01 0.04 0.00 0.01
11.4: 0.38 0.01 0.04 0.01 0.04 0.00 0.02
11.6: 0.34 0.01 0.03 0.00 0.04 0.00 0.01
11.8: 0.36 0.01 0.04 0.01 0.04 0.00 0.01
12.0: 0.37 0.01 0.04 0.01 0.04 0.00 0.01
12.2: 0.38 0.01 0.04 0.01 0.04 0.00 0.01
12.4: 0.39 0.01 0.04 0.01 0.05 0.00 0.01
12.6: 0.41 0.01 0.04 0.01 0.05 0.01 0.01
12.8: 0.43 0.01 0.04 0.01 0.05 0.01 0.01
13.0: 0.40 0.01 0.04 0.00 0.05 0.01 0.01
13.2: 0.42 0.01 0.04 0.00 0.05 0.01 0.01
13.4: 0.44 0.01 0.04 0.00 0.05 0.01 0.01
13.6: 0.46 0.01 0.05 0.01 0.05 0.01 0.01
13.8: 0.47 0.01 0.05 0.01 0.05 0.01 0.01
14.0: 0.47 0.01 0.04 0.00 0.05 0.01 0.01

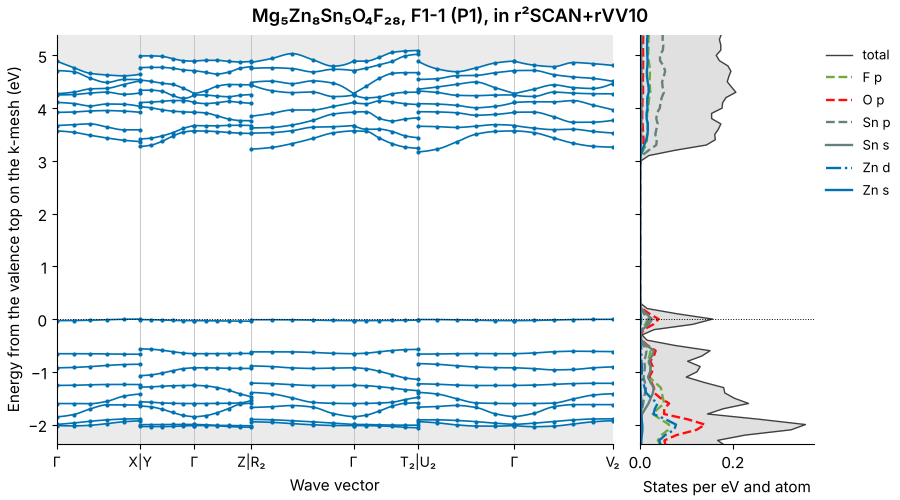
Bands and density of states of F1-1, in its cell of 50 atoms. The gap is 3.21 eV on the k-mesh, which misses an edge, and 3.17 eV along this path. On the mesh the valence top has most weight on O p, and the conduction bottom on Sn p. Dots are calculated levels and lines join them in order of energy; only 16 bands round the valence top were kept, and any others lie in the grey areas.

F1-SQS, a special quasirandom structure of polymorph F1, has 50 atoms in the cell that was calculated.
Its relaxation, from the learned potential's structure, with the volume in Å³/atom, the pressure in GPa, the largest force in eV/Å and the energy in meV/atom above the last step's:
13.129 +0.31 0.431 +7.61
12.868 +1.29 0.434 +7.25
12.868 -0.66 0.142 +6.04
12.722 +0.19 0.213 +6.34
12.751 +0.09 0.194 +5.99
12.728 +0.17 0.148 +5.44
12.739 +0.11 0.237 +5.40
12.737 +0.07 0.282 +4.89
12.736 +0.09 0.490 +4.86
12.786 0.00 0.312 +4.66
12.777 -0.16 0.415 +4.10
12.746 -0.17 0.269 +3.62
12.737 -0.13 0.196 +3.04
12.705 -0.11 0.284 +2.46
12.687 -0.08 0.178 +2.05
12.639 -0.09 0.388 +1.97
12.650 +0.03 0.214 +1.63
12.638 +0.07 0.138 +1.08
12.643 +0.03 0.114 +0.98
12.646 +0.04 0.146 +0.86
12.663 -0.18 0.165 +0.88
12.643 -0.08 0.114 +0.62
12.630 -0.02 0.143 +0.49
12.630 -0.01 0.143 +0.48
12.379 +0.90 0.133 +1.55
12.706 -0.41 0.130 +0.21
12.670 -0.07 0.058 +0.04
12.690 -0.12 0.043 +0.02
12.693 -0.10 0.075 +0.01
12.709 -0.15 0.019 0.00
Relaxed:
P1; a 6.401, b 10.105, c 10.747, α 112.6, β 92.3, γ 96.1
Mg 0.607 0.342 0.788
Mg 0.128 0.364 0.946
Mg 0.815 0.593 0.052
Mg 0.536 0.013 0.837
Mg 0.794 0.616 0.364
Zn 0.031 0.012 0.679
Zn 0.607 0.356 0.119
Zn 0.379 0.658 0.232
Zn 0.363 0.666 0.862
Zn 0.529 0.954 0.534
Zn 0.113 0.367 0.278
Zn 0.128 0.380 0.652
Zn 0.410 0.629 0.553
Sn 0.063 0.971 0.348
Sn 0.601 0.953 0.145
Sn 0.672 0.320 0.414
Sn 0.898 0.662 0.704
Sn 0.034 0.014 0.006
O 0.212 0.591 0.670
O 0.626 0.564 0.182
O 0.676 0.547 0.512
O 0.827 0.394 0.278
F 0.151 0.510 0.870
F 0.109 0.550 0.118
F 0.407 0.331 0.647
F 0.821 0.382 0.944
F 0.577 0.128 0.723
F 0.611 0.151 0.021
F 0.235 0.037 0.853
F 0.068 0.226 0.755
F 0.989 0.763 0.335
F 0.617 0.561 0.885
F 0.422 0.340 0.936
F 0.877 0.793 0.102
F 0.555 0.866 0.922
F 0.586 0.753 0.430
F 0.110 0.262 0.067
F 0.416 0.746 0.077
F 0.822 0.382 0.671
F 0.236 0.582 0.376
F 0.306 0.031 0.139
F 0.239 0.013 0.544
F 0.382 0.887 0.325
F 0.404 0.334 0.268
F 0.145 0.810 0.906
F 0.990 0.791 0.590
F 0.064 0.310 0.446
F 0.453 0.850 0.661
F 0.828 0.014 0.519
F 0.832 0.988 0.805
Mg has 5 or 6 O/F at 1.88–2.13 Å; Zn has 4 to 6 O/F at 1.88–2.25 Å (uncounted ones from 2.26); Sn has 3 to 5 O/F at 2.06–2.48 Å (uncounted ones from 2.54).
By those neighbours, the Mg polyhedra share corners and edges with one another and form chains; the Zn polyhedra share corners and edges with one another and form a three-dimensional network; the Sn polyhedra share corners with one another and form isolated groups. All the bonds between cations and anions together form a three-dimensional network.

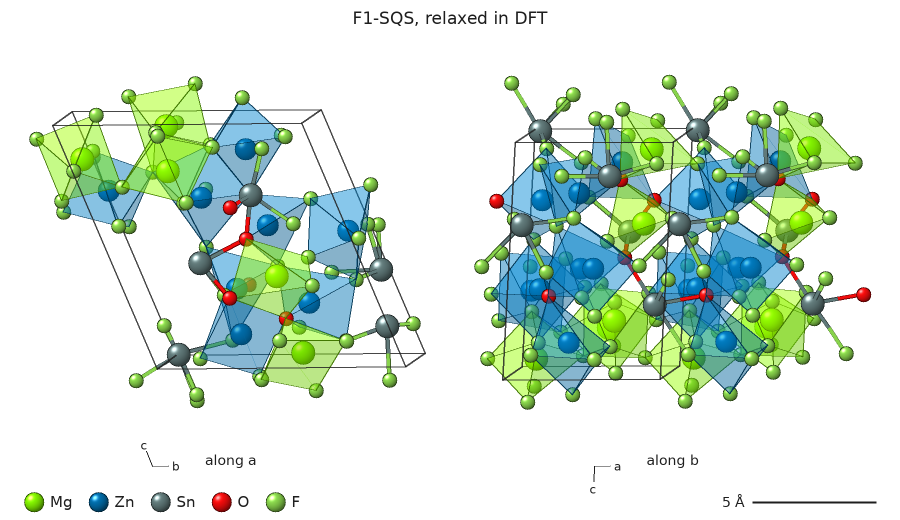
F1-SQS, relaxed in DFT, seen along a (left) and along b (right), with its conventional cell outlined. Polyhedra are drawn round Mg and Zn.

Volume 12.71 Å³/atom. Energy +45.1 meV/atom above DFT's lowest, where the learned potential had +54.5 above its own lowest of these.
On the final k-mesh, 4×3×3, the largest force is 0.017 eV/Å.
The gap is 3.12 eV, and the smallest direct one 3.17 eV.
The valence top lies at k = (0.000, 0.000, 0.000) in the calculated cell's axes, and is 35% Sn s, 30% F p, 18% O p and 12% Sn p. Its inverse masses along x, y and z are 0.65, 0.29 and 0.39 per electron mass.
The conduction bottom lies at k = (0.500, -0.333, 0.333) in the calculated cell's axes, and is 36% Sn p, 18% F p, 15% Zn s, 8% F s and 7% Sn s. Its inverse masses along x, y and z are 0.50, 0.36 and 0.80 per electron mass.
The relaxation and the bands in r²SCAN+rVV10 took 9681 s on 16 CPU cores (AMD EPYC), not counting earlier runs of it.
In our DFT code, on that code's own k-mesh, r²SCAN without rVV10 gives a gap of 3.16 eV and the hybrid with 34.3% exact exchange 5.37 eV. That share is 1/ε∞, with ε∞ = 2.92 from r²SCAN's linear response for F1-1. Adding the shift gives 5.33 eV.
The density of states per eV and atom, smeared by 0.1 eV, against the energy in eV from the valence top. An orbital's share counts only what lies in the atoms' spheres. Energies with no states are left out. Columns: total, O p, F p, Zn s, Zn d, Sn p.
-8.0: 0.08 0.00 0.04 0.00 0.00 0.00
-7.8: 0.22 0.00 0.11 0.01 0.03 0.00
-7.6: 0.19 0.01 0.08 0.01 0.03 0.00
-7.4: 0.26 0.02 0.10 0.01 0.04 0.00
-7.2: 0.41 0.01 0.19 0.01 0.08 0.00
-7.0: 0.67 0.01 0.32 0.02 0.17 0.00
-6.8: 1.01 0.01 0.46 0.03 0.29 0.01
-6.6: 1.01 0.02 0.44 0.02 0.33 0.01
-6.4: 1.03 0.02 0.42 0.01 0.37 0.01
-6.2: 1.12 0.03 0.46 0.01 0.40 0.01
-6.0: 1.08 0.03 0.43 0.01 0.41 0.01
-5.8: 1.13 0.04 0.42 0.01 0.46 0.01
-5.6: 1.20 0.03 0.43 0.01 0.53 0.01
-5.4: 1.29 0.02 0.44 0.01 0.62 0.01
-5.2: 1.35 0.02 0.51 0.01 0.60 0.01
-5.0: 1.37 0.02 0.56 0.01 0.55 0.01
-4.8: 1.23 0.02 0.55 0.01 0.45 0.01
-4.6: 1.12 0.02 0.57 0.01 0.32 0.01
-4.4: 1.20 0.02 0.68 0.00 0.28 0.01
-4.2: 1.24 0.02 0.74 0.00 0.26 0.01
-4.0: 1.29 0.03 0.82 0.00 0.22 0.01
-3.8: 1.35 0.03 0.90 0.00 0.21 0.01
-3.6: 1.26 0.04 0.83 0.00 0.20 0.00
-3.4: 1.07 0.03 0.69 0.00 0.19 0.00
-3.2: 0.85 0.03 0.50 0.00 0.20 0.00
-3.0: 0.54 0.05 0.27 0.00 0.13 0.00
-2.8: 0.30 0.05 0.12 0.00 0.07 0.01
-2.6: 0.32 0.06 0.11 0.00 0.08 0.01
-2.4: 0.35 0.08 0.11 0.00 0.08 0.01
-2.2: 0.22 0.06 0.06 0.00 0.04 0.01
-2.0: 0.35 0.13 0.06 0.01 0.06 0.00
-1.8: 0.40 0.17 0.06 0.01 0.07 0.00
-1.6: 0.27 0.12 0.04 0.00 0.04 0.00
-1.4: 0.18 0.03 0.05 0.00 0.01 0.01
-1.2: 0.12 0.03 0.03 0.00 0.02 0.00
-1.0: 0.17 0.05 0.03 0.00 0.03 0.01
-0.8: 0.12 0.02 0.03 0.00 0.01 0.01
-0.6: 0.05 0.01 0.01 0.00 0.00 0.00
-0.4: 0.15 0.03 0.03 0.00 0.00 0.01
-0.2: 0.12 0.02 0.02 0.00 0.00 0.01
0.0: 0.11 0.02 0.02 0.00 0.00 0.01
3.0: 0.03 0.00 0.00 0.00 0.00 0.00
3.2: 0.13 0.00 0.01 0.01 0.00 0.02
3.4: 0.09 0.00 0.01 0.01 0.00 0.02
3.6: 0.13 0.00 0.01 0.01 0.00 0.03
3.8: 0.21 0.01 0.02 0.01 0.00 0.05
4.0: 0.21 0.01 0.02 0.01 0.00 0.05
4.2: 0.13 0.00 0.02 0.01 0.00 0.03
4.4: 0.13 0.00 0.02 0.01 0.00 0.03
4.6: 0.14 0.00 0.02 0.01 0.00 0.03
4.8: 0.16 0.01 0.02 0.02 0.00 0.04
5.0: 0.19 0.01 0.02 0.02 0.00 0.05
5.2: 0.23 0.01 0.03 0.02 0.00 0.06
5.4: 0.21 0.01 0.03 0.02 0.00 0.05
5.6: 0.21 0.01 0.03 0.02 0.00 0.05
5.8: 0.19 0.01 0.02 0.03 0.00 0.04
6.0: 0.18 0.01 0.03 0.04 0.00 0.03
6.2: 0.19 0.01 0.03 0.04 0.00 0.04
6.4: 0.23 0.01 0.03 0.05 0.00 0.04
6.6: 0.28 0.01 0.04 0.05 0.00 0.06
6.8: 0.27 0.01 0.03 0.04 0.00 0.06
7.0: 0.20 0.01 0.03 0.03 0.00 0.05
7.2: 0.22 0.01 0.03 0.03 0.00 0.06
7.4: 0.22 0.01 0.03 0.03 0.00 0.05
7.6: 0.22 0.01 0.03 0.02 0.00 0.05
7.8: 0.25 0.01 0.03 0.02 0.00 0.06
8.0: 0.19 0.01 0.02 0.01 0.00 0.04
8.2: 0.19 0.01 0.02 0.01 0.00 0.02
8.4: 0.23 0.01 0.02 0.01 0.00 0.03
8.6: 0.22 0.01 0.03 0.01 0.00 0.02
8.8: 0.20 0.01 0.02 0.01 0.00 0.01
9.0: 0.28 0.01 0.03 0.01 0.00 0.02
9.2: 0.27 0.01 0.03 0.01 0.00 0.02
9.4: 0.26 0.01 0.03 0.01 0.00 0.02
9.6: 0.32 0.01 0.03 0.01 0.00 0.02
9.8: 0.29 0.01 0.03 0.01 0.00 0.02
10.0: 0.29 0.01 0.03 0.01 0.00 0.02
10.2: 0.26 0.01 0.03 0.01 0.00 0.01
10.4: 0.31 0.01 0.03 0.01 0.00 0.02
10.6: 0.32 0.01 0.03 0.01 0.00 0.02
10.8: 0.32 0.01 0.03 0.01 0.00 0.02
11.0: 0.30 0.01 0.03 0.01 0.00 0.01
11.2: 0.32 0.01 0.03 0.01 0.00 0.01
11.4: 0.31 0.01 0.03 0.01 0.00 0.01
11.6: 0.33 0.01 0.03 0.01 0.00 0.01
11.8: 0.29 0.01 0.03 0.00 0.00 0.01
12.0: 0.28 0.01 0.03 0.00 0.00 0.01
12.2: 0.30 0.01 0.03 0.00 0.00 0.01
12.4: 0.28 0.01 0.03 0.00 0.00 0.01

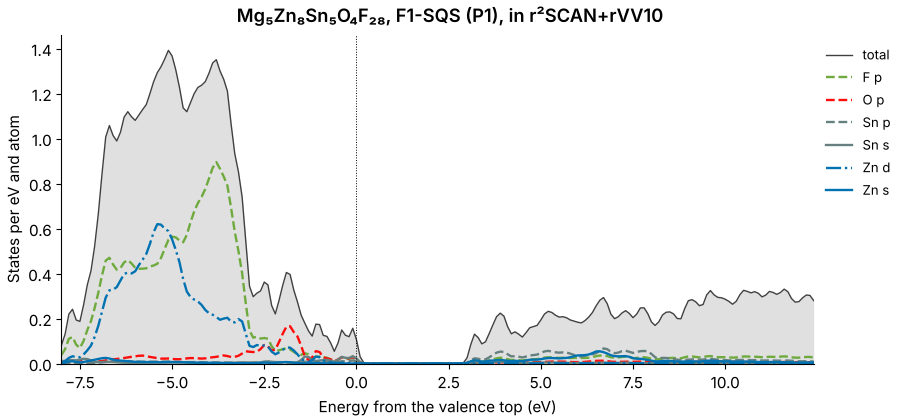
Density of states of F1-SQS, smeared by 0.1 eV. The gap on the k-mesh is 3.12 eV. The valence top has most weight on Sn s, and the conduction bottom on Sn p. No bands along a path were calculated for this cell of 50 atoms.

F2-1, one ordering of polymorph F2, has 50 atoms in the cell that was calculated.
Its relaxation, from the learned potential's structure, with the volume in Å³/atom, the pressure in GPa, the largest force in eV/Å and the energy in meV/atom above the last step's:
12.807 +0.35 0.367 +1.06
12.553 +1.72 0.398 +1.50
12.723 +0.09 0.083 +0.18
12.695 +0.07 0.095 +0.23
12.701 +0.10 0.020 +0.08
12.701 +0.08 0.021 0.00
12.957 -0.94 0.037 +0.86
12.692 +0.09 0.010 0.00
Relaxed:
P1; a 6.461, b 10.016, c 10.418, α 71.0, β 89.8, γ 84.7
Mg 0.938 0.018 0.319
Mg 0.895 0.339 0.047
Mg 0.449 0.000 0.168
Mg 0.450 0.959 0.886
Mg 0.949 0.004 0.014
Zn 0.412 0.331 0.206
Zn 0.407 0.329 0.882
Zn 0.662 0.650 0.764
Zn 0.673 0.672 0.124
Zn 0.433 0.969 0.478
Zn 0.899 0.356 0.735
Zn 0.878 0.390 0.331
Zn 0.605 0.639 0.439
Sn 0.844 0.025 0.666
Sn 0.228 0.630 0.946
Sn 0.326 0.319 0.559
Sn 0.095 0.682 0.283
Sn 0.197 0.610 0.646
O 0.799 0.598 0.313
O 0.415 0.541 0.823
O 0.360 0.540 0.500
O 0.191 0.374 0.728
F 0.855 0.502 0.111
F 0.869 0.487 0.865
F 0.601 0.332 0.353
F 0.199 0.375 0.041
F 0.401 0.124 0.277
F 0.406 0.118 0.971
F 0.748 0.021 0.163
F 0.932 0.224 0.241
F 0.849 0.805 0.730
F 0.440 0.548 0.121
F 0.597 0.314 0.052
F 0.154 0.962 0.886
F 0.478 0.848 0.088
F 0.474 0.770 0.604
F 0.945 0.208 0.944
F 0.530 0.752 0.902
F 0.184 0.396 0.312
F 0.767 0.563 0.614
F 0.738 0.998 0.882
F 0.722 0.016 0.460
F 0.503 0.003 0.684
F 0.625 0.295 0.745
F 0.912 0.799 0.088
F 0.943 0.811 0.385
F 0.959 0.339 0.532
F 0.483 0.845 0.347
F 0.136 0.003 0.469
F 0.140 0.987 0.173
Mg has 6 F at 1.91–2.08 Å; Zn has 4 to 6 O/F at 1.91–2.26 Å (uncounted ones from 2.20); Sn has 3 or 4 O/F at 2.08–2.37 Å (uncounted ones from 2.45).
By those neighbours, the Mg polyhedra share corners and edges with one another and form chains; the Zn polyhedra share corners and edges with one another and form a three-dimensional network; the Sn polyhedra share corners and edges with one another and form isolated groups. All the bonds between cations and anions together form a three-dimensional network.

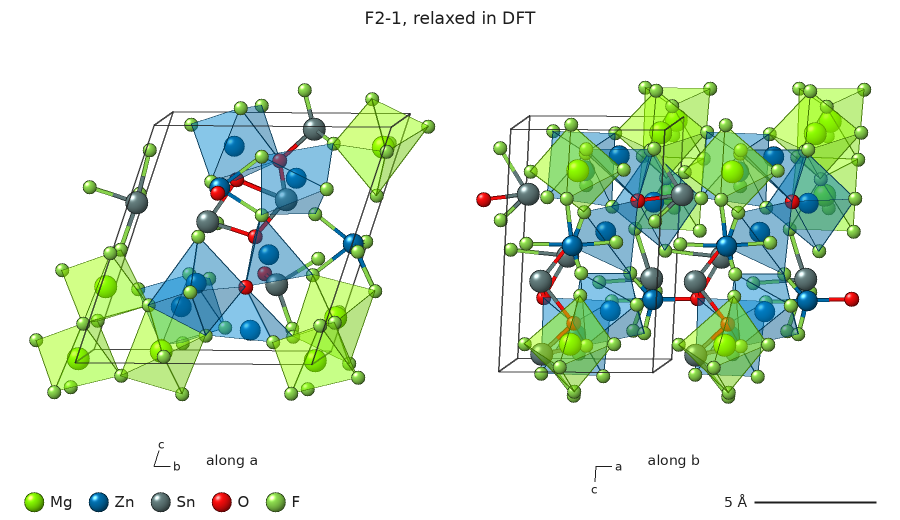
F2-1, relaxed in DFT, seen along a (left) and along b (right), with its conventional cell outlined. Polyhedra are drawn round Mg and Zn where four to nine neighbours enclose it.

Volume 12.69 Å³/atom. Energy +0.3 meV/atom above DFT's lowest, where the learned potential had 0.0 above its own lowest of these.
On the final k-mesh, 4×3×3, the largest force is 0.010 eV/Å.
The gap is 3.19 eV, and direct to within 0.005 eV.
The valence top lies at k = (0.500, 0.000, 0.000) in the calculated cell's axes, and is 38% O p, 24% Sn s, 18% Sn p and 15% F p. Its inverse masses along x, y and z are 0.10, 0.03 and 0.02 per electron mass.
The conduction bottom lies at k = (0.500, 0.333, 0.000) in the calculated cell's axes, and is 28% Sn p, 24% Zn s, 15% F p, 10% F s and 8% O p. Its inverse masses along x, y and z are 1.01, 0.64 and 0.79 per electron mass.
The relaxation and the bands in r²SCAN+rVV10 took 14043 s on 16 CPU cores (AMD EPYC).
In our DFT code, on that code's own k-mesh, r²SCAN without rVV10 gives a gap of 3.27 eV and the hybrid with 34.3% exact exchange 5.42 eV. That share is 1/ε∞, with ε∞ = 2.92 from r²SCAN's linear response for F1-1, since this one's own ε∞ wasn't calculated. Adding the shift gives 5.35 eV.
The density of states per eV and atom, smeared by 0.1 eV, against the energy in eV from the valence top. An orbital's share counts only what lies in the atoms' spheres. Energies with no states are left out. Columns: total, O p, F p, Zn d, Sn p.
-8.0: 0.27 0.01 0.11 0.02 0.00
-7.8: 0.19 0.01 0.08 0.02 0.00
-7.6: 0.41 0.02 0.17 0.06 0.00
-7.4: 0.55 0.02 0.24 0.12 0.00
-7.2: 0.66 0.02 0.29 0.16 0.00
-7.0: 0.64 0.02 0.29 0.17 0.00
-6.8: 0.87 0.02 0.38 0.27 0.01
-6.6: 1.13 0.04 0.47 0.37 0.01
-6.4: 1.07 0.03 0.44 0.37 0.01
-6.2: 1.05 0.03 0.44 0.37 0.01
-6.0: 1.09 0.03 0.45 0.39 0.01
-5.8: 1.17 0.03 0.45 0.47 0.01
-5.6: 1.20 0.03 0.44 0.53 0.01
-5.4: 1.32 0.03 0.47 0.62 0.01
-5.2: 1.34 0.02 0.51 0.59 0.01
-5.0: 1.40 0.03 0.59 0.55 0.01
-4.8: 1.27 0.03 0.64 0.39 0.01
-4.6: 1.25 0.03 0.69 0.31 0.01
-4.4: 1.28 0.03 0.76 0.26 0.01
-4.2: 1.40 0.03 0.87 0.25 0.01
-4.0: 1.46 0.03 0.95 0.23 0.01
-3.8: 1.20 0.03 0.80 0.18 0.01
-3.6: 1.11 0.04 0.71 0.19 0.01
-3.4: 0.80 0.04 0.47 0.18 0.01
-3.2: 0.63 0.05 0.30 0.19 0.01
-3.0: 0.50 0.05 0.21 0.16 0.01
-2.8: 0.46 0.07 0.18 0.14 0.01
-2.6: 0.32 0.08 0.09 0.08 0.01
-2.4: 0.20 0.06 0.05 0.05 0.00
-2.2: 0.23 0.08 0.05 0.06 0.00
-2.0: 0.35 0.14 0.06 0.08 0.00
-1.8: 0.15 0.05 0.03 0.03 0.00
-1.6: 0.25 0.06 0.06 0.04 0.01
-1.4: 0.19 0.04 0.05 0.02 0.01
-1.2: 0.11 0.02 0.02 0.01 0.01
-1.0: 0.11 0.02 0.02 0.00 0.01
-0.8: 0.09 0.02 0.02 0.00 0.01
-0.6: 0.15 0.03 0.02 0.00 0.01
-0.4: 0.03 0.01 0.00 0.00 0.00
-0.2: 0.03 0.01 0.00 0.00 0.00
0.0: 0.16 0.04 0.02 0.00 0.02
0.2: 0.02 0.00 0.00 0.00 0.00
3.2: 0.08 0.00 0.01 0.00 0.02
3.4: 0.17 0.01 0.02 0.00 0.04
3.6: 0.16 0.01 0.02 0.00 0.04
3.8: 0.15 0.00 0.01 0.00 0.03
4.0: 0.17 0.01 0.02 0.00 0.04
4.2: 0.20 0.01 0.02 0.00 0.05
4.4: 0.18 0.01 0.02 0.00 0.05
4.6: 0.17 0.01 0.02 0.00 0.04
4.8: 0.21 0.01 0.02 0.00 0.06
5.0: 0.17 0.01 0.02 0.00 0.04
5.2: 0.17 0.01 0.02 0.00 0.05
5.4: 0.20 0.01 0.02 0.00 0.06
5.6: 0.25 0.01 0.03 0.00 0.06
5.8: 0.21 0.01 0.03 0.00 0.05
6.0: 0.20 0.01 0.02 0.00 0.04
6.2: 0.22 0.01 0.03 0.00 0.04
6.4: 0.23 0.01 0.03 0.00 0.05
6.6: 0.25 0.01 0.03 0.00 0.05
6.8: 0.21 0.01 0.03 0.00 0.04
7.0: 0.21 0.01 0.03 0.00 0.04
7.2: 0.24 0.02 0.03 0.00 0.04
7.4: 0.25 0.02 0.03 0.00 0.05
7.6: 0.20 0.02 0.02 0.00 0.05
7.8: 0.12 0.01 0.01 0.00 0.02
8.0: 0.17 0.01 0.02 0.00 0.02
8.2: 0.15 0.01 0.01 0.00 0.02
8.4: 0.19 0.01 0.02 0.00 0.02
8.6: 0.24 0.01 0.02 0.00 0.02
8.8: 0.25 0.01 0.02 0.00 0.02
9.0: 0.21 0.01 0.02 0.00 0.02
9.2: 0.23 0.01 0.03 0.00 0.01
9.4: 0.29 0.01 0.03 0.00 0.02
9.6: 0.29 0.01 0.03 0.00 0.02
9.8: 0.26 0.01 0.03 0.00 0.02
10.0: 0.31 0.01 0.03 0.00 0.02
10.2: 0.31 0.01 0.03 0.00 0.01
10.4: 0.32 0.01 0.03 0.00 0.01
10.6: 0.30 0.01 0.03 0.00 0.01
10.8: 0.30 0.01 0.03 0.00 0.01
11.0: 0.28 0.01 0.03 0.00 0.01
11.2: 0.30 0.01 0.03 0.00 0.01
11.4: 0.33 0.01 0.03 0.00 0.01
11.6: 0.36 0.01 0.04 0.00 0.01
11.8: 0.36 0.01 0.04 0.00 0.01
12.0: 0.36 0.01 0.04 0.00 0.01
12.2: 0.33 0.01 0.03 0.00 0.01

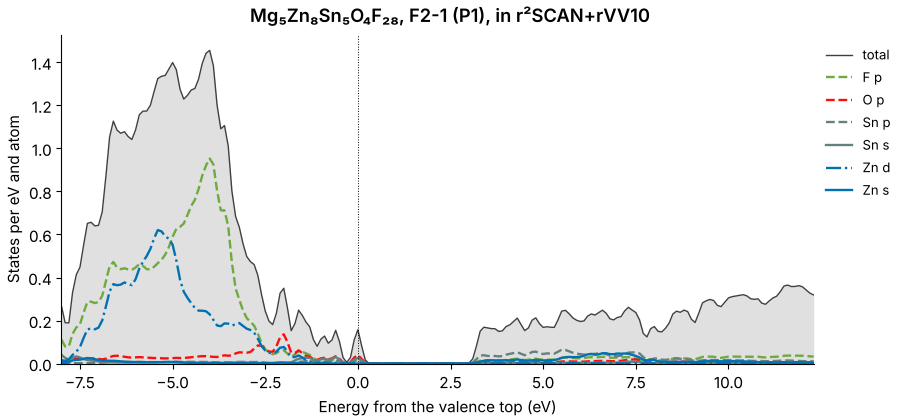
Density of states of F2-1, smeared by 0.1 eV. The gap on the k-mesh is 3.19 eV. The valence top has most weight on O p, and the conduction bottom on Sn p. No bands along a path were calculated for this cell of 50 atoms.

F3-1, one ordering of polymorph F3, has 50 atoms in the cell that was calculated.
Its relaxation, from the learned potential's structure, with the volume in Å³/atom, the pressure in GPa, the largest force in eV/Å and the energy in meV/atom above the last step's:
12.592 +0.99 0.356 +0.92
12.650 -0.58 0.051 +0.28
12.576 -0.39 0.063 +0.06
12.498 +0.15 0.042 +0.05
12.522 +0.12 0.022 0.00
Relaxed:
P1; a 6.500, b 9.936, c 10.304, α 70.6, β 89.7, γ 86.2
Mg 0.930 0.004 0.317
Mg 0.897 0.331 0.049
Mg 0.434 0.012 0.162
Mg 0.872 0.376 0.336
Mg 0.937 0.994 0.016
Zn 0.414 0.349 0.199
Zn 0.396 0.338 0.880
Zn 0.673 0.643 0.768
Zn 0.670 0.667 0.111
Zn 0.427 0.978 0.475
Zn 0.442 0.965 0.878
Zn 0.905 0.351 0.727
Zn 0.651 0.679 0.444
Sn 0.860 0.021 0.658
Sn 0.234 0.637 0.949
Sn 0.372 0.319 0.565
Sn 0.222 0.647 0.280
Sn 0.209 0.620 0.631
O 0.412 0.565 0.137
O 0.413 0.548 0.818
O 0.398 0.550 0.479
O 0.196 0.386 0.713
F 0.855 0.486 0.129
F 0.877 0.484 0.869
F 0.594 0.327 0.357
F 0.197 0.372 0.042
F 0.389 0.138 0.273
F 0.394 0.129 0.965
F 0.736 0.025 0.157
F 0.932 0.218 0.250
F 0.863 0.798 0.726
F 0.544 0.752 0.899
F 0.598 0.319 0.048
F 0.145 0.965 0.880
F 0.464 0.852 0.089
F 0.510 0.770 0.592
F 0.942 0.206 0.936
F 0.896 0.789 0.081
F 0.166 0.412 0.325
F 0.790 0.558 0.619
F 0.732 0.008 0.873
F 0.718 0.025 0.453
F 0.500 0.003 0.671
F 0.613 0.305 0.737
F 0.769 0.579 0.319
F 0.884 0.802 0.391
F 0.912 0.320 0.536
F 0.454 0.856 0.340
F 0.131 0.988 0.471
F 0.127 0.992 0.169
Mg has 6 F at 1.90–2.06 Å; Zn has 5 or 6 O/F at 1.92–2.25 Å (uncounted ones from 2.27); Sn has 3 or 4 O/F at 2.08–2.49 Å (uncounted ones from 2.52).
By those neighbours, the Mg polyhedra share corners and edges with one another and form chains; the Zn polyhedra share corners and edges with one another and form a three-dimensional network; the Sn polyhedra share corners and edges with one another and form isolated groups and chains. All the bonds between cations and anions together form a three-dimensional network.

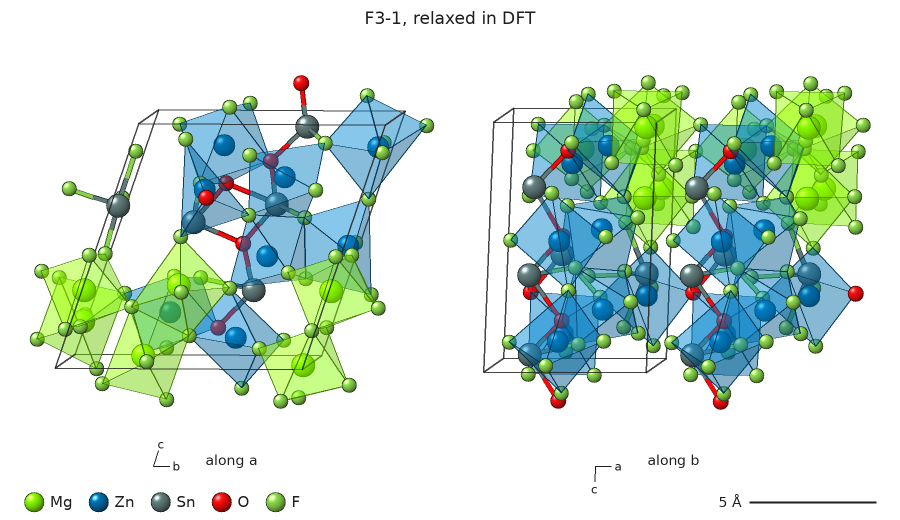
F3-1, relaxed in DFT, seen along a (left) and along b (right), with its conventional cell outlined. Polyhedra are drawn round Mg and Zn.

Volume 12.52 Å³/atom. Energy +1.2 meV/atom above DFT's lowest, where the learned potential had +1.9 above its own lowest of these.
On the final k-mesh, 4×3×3, the largest force is 0.019 eV/Å.
The gap is 3.26 eV, and the smallest direct one 3.27 eV.
The valence top lies at k = (0.500, 0.000, 0.000) in the calculated cell's axes, and is 39% O p, 26% Sn s, 16% Sn p and 15% F p. Its inverse masses along x, y and z are 0.04, 0.09 and 0.02 per electron mass.
The conduction bottom lies at k = (0.500, 0.333, 0.000) in the calculated cell's axes, and is 40% Sn p, 15% Zn s, 14% F p, 9% F s and 9% O p. Its inverse masses along x, y and z are 1.13, 0.53 and 0.90 per electron mass.
The relaxation and the bands in r²SCAN+rVV10 took 8317 s on 16 CPU cores (AMD EPYC).
In our DFT code, on that code's own k-mesh, r²SCAN without rVV10 gives a gap of 3.37 eV and the hybrid with 34.3% exact exchange 5.70 eV. That share is 1/ε∞, with ε∞ = 2.92 from r²SCAN's linear response for F1-1, since this one's own ε∞ wasn't calculated. Adding the shift gives 5.59 eV.
The density of states per eV and atom, smeared by 0.1 eV, against the energy in eV from the valence top. An orbital's share counts only what lies in the atoms' spheres. Energies with no states are left out. Columns: total, O p, F p, Zn s, Zn d, Sn p.
-8.0: 0.05 0.00 0.02 0.00 0.00 0.00
-7.8: 0.15 0.00 0.07 0.00 0.01 0.00
-7.6: 0.19 0.02 0.06 0.01 0.02 0.00
-7.4: 0.45 0.04 0.16 0.02 0.06 0.00
-7.2: 0.71 0.03 0.31 0.03 0.13 0.00
-7.0: 0.67 0.02 0.30 0.02 0.16 0.00
-6.8: 0.71 0.02 0.31 0.02 0.21 0.00
-6.6: 0.87 0.02 0.37 0.01 0.29 0.01
-6.4: 1.03 0.02 0.44 0.01 0.34 0.01
-6.2: 0.98 0.02 0.41 0.01 0.34 0.01
-6.0: 1.01 0.03 0.41 0.01 0.37 0.01
-5.8: 1.12 0.03 0.44 0.01 0.42 0.01
-5.6: 1.18 0.03 0.45 0.01 0.47 0.01
-5.4: 1.19 0.03 0.44 0.01 0.52 0.01
-5.2: 1.34 0.03 0.47 0.01 0.62 0.01
-5.0: 1.24 0.02 0.47 0.01 0.54 0.01
-4.8: 1.26 0.03 0.53 0.01 0.49 0.01
-4.6: 1.28 0.03 0.60 0.01 0.42 0.01
-4.4: 1.16 0.04 0.60 0.00 0.31 0.01
-4.2: 1.22 0.04 0.68 0.00 0.27 0.01
-4.0: 1.32 0.04 0.79 0.00 0.25 0.01
-3.8: 1.40 0.05 0.88 0.00 0.24 0.01
-3.6: 1.33 0.05 0.86 0.00 0.21 0.01
-3.4: 1.25 0.05 0.81 0.00 0.19 0.01
-3.2: 0.85 0.06 0.51 0.00 0.15 0.01
-3.0: 0.76 0.07 0.41 0.00 0.16 0.01
-2.8: 0.71 0.06 0.36 0.00 0.19 0.01
-2.6: 0.56 0.07 0.25 0.00 0.17 0.01
-2.4: 0.39 0.07 0.13 0.00 0.12 0.01
-2.2: 0.20 0.05 0.06 0.00 0.06 0.00
-2.0: 0.11 0.03 0.03 0.00 0.03 0.00
-1.8: 0.28 0.09 0.06 0.00 0.08 0.00
-1.6: 0.09 0.03 0.02 0.00 0.02 0.00
-1.4: 0.18 0.06 0.04 0.00 0.04 0.00
-1.2: 0.13 0.02 0.04 0.00 0.01 0.00
-1.0: 0.14 0.02 0.04 0.00 0.01 0.01
-0.8: 0.13 0.03 0.03 0.00 0.00 0.01
-0.6: 0.17 0.05 0.03 0.00 0.01 0.01
-0.4: 0.19 0.04 0.03 0.00 0.00 0.02
-0.2: 0.04 0.01 0.01 0.00 0.00 0.00
0.0: 0.16 0.04 0.02 0.00 0.00 0.02
0.2: 0.02 0.00 0.00 0.00 0.00 0.00
3.2: 0.01 0.00 0.00 0.00 0.00 0.00
3.4: 0.07 0.00 0.01 0.01 0.00 0.02
3.6: 0.18 0.01 0.02 0.01 0.00 0.04
3.8: 0.20 0.01 0.02 0.01 0.00 0.05
4.0: 0.18 0.01 0.02 0.01 0.00 0.05
4.2: 0.16 0.01 0.02 0.01 0.00 0.05
4.4: 0.21 0.01 0.02 0.02 0.00 0.06
4.6: 0.21 0.01 0.02 0.02 0.00 0.06
4.8: 0.20 0.01 0.02 0.02 0.00 0.05
5.0: 0.15 0.00 0.02 0.01 0.00 0.04
5.2: 0.16 0.00 0.02 0.01 0.00 0.04
5.4: 0.16 0.01 0.02 0.02 0.00 0.05
5.6: 0.18 0.01 0.02 0.02 0.00 0.05
5.8: 0.24 0.01 0.03 0.03 0.00 0.07
6.0: 0.22 0.01 0.02 0.03 0.00 0.05
6.2: 0.23 0.01 0.03 0.04 0.00 0.05
6.4: 0.21 0.01 0.03 0.04 0.00 0.04
6.6: 0.22 0.01 0.03 0.04 0.00 0.04
6.8: 0.22 0.01 0.03 0.05 0.00 0.04
7.0: 0.19 0.01 0.03 0.05 0.00 0.03
7.2: 0.19 0.01 0.02 0.05 0.00 0.03
7.4: 0.27 0.02 0.03 0.06 0.00 0.05
7.6: 0.28 0.02 0.03 0.04 0.00 0.06
7.8: 0.21 0.02 0.02 0.03 0.00 0.05
8.0: 0.14 0.01 0.02 0.02 0.00 0.02
8.2: 0.07 0.00 0.01 0.01 0.00 0.01
8.4: 0.16 0.01 0.02 0.01 0.00 0.03
8.6: 0.22 0.01 0.02 0.01 0.00 0.02
8.8: 0.20 0.01 0.02 0.01 0.00 0.01
9.0: 0.20 0.00 0.02 0.01 0.00 0.02
9.2: 0.20 0.00 0.02 0.01 0.00 0.01
9.4: 0.23 0.00 0.02 0.01 0.00 0.01
9.6: 0.23 0.00 0.02 0.01 0.00 0.01
9.8: 0.28 0.00 0.03 0.01 0.00 0.02
10.0: 0.30 0.01 0.03 0.01 0.00 0.02
10.2: 0.32 0.01 0.03 0.01 0.00 0.02
10.4: 0.33 0.01 0.04 0.01 0.00 0.02
10.6: 0.33 0.01 0.03 0.01 0.00 0.02
10.8: 0.30 0.01 0.03 0.01 0.00 0.01
11.0: 0.33 0.01 0.03 0.01 0.00 0.01
11.2: 0.27 0.01 0.03 0.01 0.00 0.01
11.4: 0.27 0.01 0.03 0.00 0.00 0.01
11.6: 0.30 0.01 0.03 0.01 0.00 0.01
11.8: 0.32 0.01 0.03 0.00 0.00 0.01
12.0: 0.33 0.01 0.03 0.00 0.00 0.01
12.2: 0.36 0.01 0.04 0.01 0.00 0.01
12.4: 0.36 0.01 0.04 0.00 0.00 0.01
12.6: 0.32 0.01 0.03 0.00 0.00 0.01

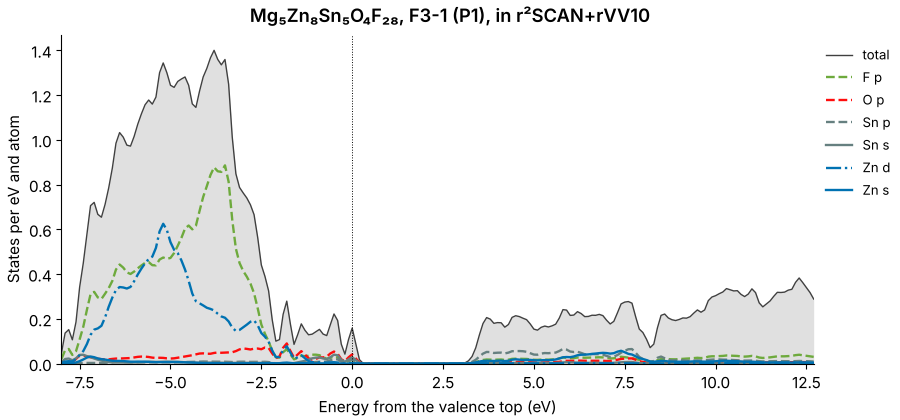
Density of states of F3-1, smeared by 0.1 eV. The gap on the k-mesh is 3.26 eV. The valence top has most weight on O p, and the conduction bottom on Sn p. No bands along a path were calculated for this cell of 50 atoms.

S10, an ordered state, has 50 atoms in the cell that was calculated.
Its relaxation, from the learned potential's structure, with the volume in Å³/atom, the pressure in GPa, the largest force in eV/Å and the energy in meV/atom above the last step's:
12.542 +0.34 0.342 +0.87
12.504 +0.03 0.050 +0.04
12.503 +0.02 0.016 0.00
Relaxed:
P1; a 6.520, b 9.949, c 10.227, α 70.9, β 89.7, γ 86.0
Mg 0.944 0.997 0.317
Mg 0.920 0.324 0.047
Mg 0.449 0.006 0.161
Mg 0.465 0.957 0.876
Mg 0.951 0.987 0.013
Zn 0.435 0.343 0.197
Zn 0.421 0.330 0.880
Zn 0.697 0.637 0.768
Zn 0.690 0.661 0.110
Zn 0.451 0.974 0.483
Zn 0.930 0.346 0.728
Zn 0.897 0.368 0.337
Zn 0.670 0.676 0.444
Sn 0.935 0.009 0.661
Sn 0.256 0.632 0.947
Sn 0.402 0.312 0.565
Sn 0.243 0.641 0.279
Sn 0.234 0.612 0.632
O 0.435 0.559 0.136
O 0.439 0.541 0.819
O 0.421 0.545 0.477
O 0.221 0.379 0.713
F 0.878 0.482 0.123
F 0.900 0.477 0.867
F 0.615 0.321 0.356
F 0.220 0.360 0.041
F 0.412 0.131 0.276
F 0.418 0.119 0.959
F 0.752 0.018 0.156
F 0.954 0.208 0.246
F 0.888 0.792 0.728
F 0.556 0.751 0.894
F 0.621 0.310 0.048
F 0.166 0.952 0.885
F 0.485 0.849 0.084
F 0.535 0.764 0.594
F 0.962 0.198 0.933
F 0.912 0.783 0.078
F 0.193 0.405 0.324
F 0.815 0.551 0.616
F 0.751 0.001 0.863
F 0.744 0.020 0.464
F 0.454 0.997 0.674
F 0.637 0.302 0.736
F 0.788 0.577 0.317
F 0.902 0.798 0.391
F 0.938 0.305 0.541
F 0.472 0.852 0.341
F 0.149 0.979 0.471
F 0.144 0.986 0.168
Mg has 6 F at 1.92–2.06 Å; Zn has 5 or 6 O/F at 1.91–2.25 Å (uncounted ones from 2.22); Sn has 3 or 4 O/F at 2.09–2.51 Å (uncounted ones from 2.52).
By those neighbours, the Mg polyhedra share corners and edges with one another and form chains; the Zn polyhedra share corners and edges with one another and form a three-dimensional network; the Sn polyhedra share corners and edges with one another and form isolated groups and chains. All the bonds between cations and anions together form a three-dimensional network.

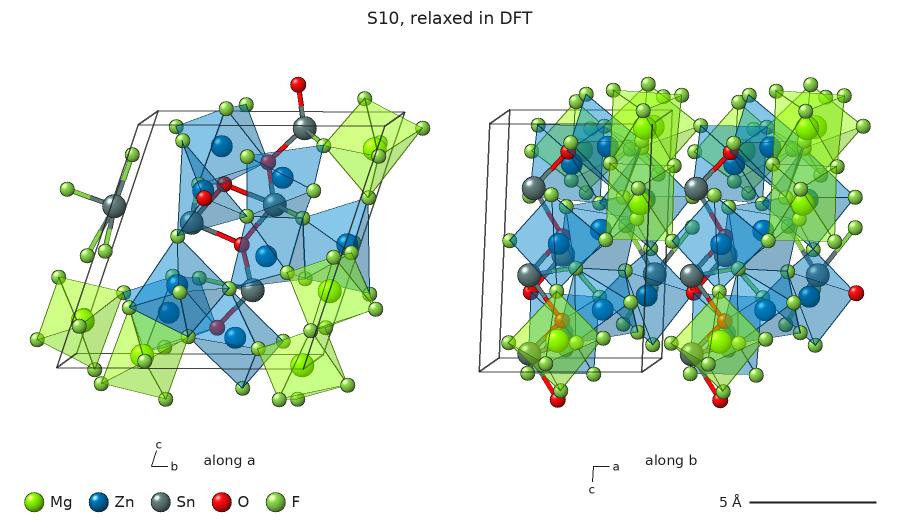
S10, relaxed in DFT, seen along a (left) and along b (right), with its conventional cell outlined. Polyhedra are drawn round Mg and Zn.

Volume 12.50 Å³/atom. Energy +2.9 meV/atom above DFT's lowest, where the learned potential had +3.2 above its own lowest of these.
On the final k-mesh, 4×3×3, the largest force is 0.015 eV/Å.
The gap is 3.19 eV, and the smallest direct one 3.20 eV.
The valence top lies at k = (0.500, 0.000, 0.000) in the calculated cell's axes, and is 38% O p, 25% Sn s, 16% Sn p and 16% F p. Its inverse masses along x, y and z are 0.05, 0.09 and 0.01 per electron mass.
The conduction bottom lies at k = (0.500, 0.333, 0.000) in the calculated cell's axes, and is 44% Sn p, 14% F p, 13% Zn s, 9% O p and 9% F s. Its inverse masses along x, y and z are 1.09, 0.39 and 0.87 per electron mass.
The relaxation and the bands in r²SCAN+rVV10 took 6075 s on 16 CPU cores (AMD EPYC).
In our DFT code, on that code's own k-mesh, r²SCAN without rVV10 gives a gap of 3.30 eV and the hybrid with 34.3% exact exchange 5.61 eV. That share is 1/ε∞, with ε∞ = 2.92 from r²SCAN's linear response for F1-1, since this one's own ε∞ wasn't calculated. Adding the shift gives 5.50 eV.
The density of states per eV and atom, smeared by 0.1 eV, against the energy in eV from the valence top. An orbital's share counts only what lies in the atoms' spheres. Energies with no states are left out. Columns: total, O p, F p, Zn s, Zn d, Sn p.
-8.0: 0.03 0.00 0.01 0.00 0.00 0.00
-7.8: 0.20 0.01 0.08 0.00 0.02 0.00
-7.6: 0.30 0.03 0.10 0.01 0.04 0.00
-7.4: 0.39 0.03 0.14 0.01 0.05 0.00
-7.2: 0.62 0.03 0.27 0.03 0.11 0.00
-7.0: 0.61 0.02 0.27 0.03 0.13 0.00
-6.8: 0.73 0.02 0.32 0.02 0.22 0.00
-6.6: 0.94 0.02 0.40 0.01 0.32 0.00
-6.4: 1.04 0.02 0.45 0.01 0.34 0.01
-6.2: 1.02 0.03 0.43 0.01 0.34 0.01
-6.0: 0.99 0.03 0.41 0.01 0.34 0.01
-5.8: 1.08 0.03 0.45 0.01 0.38 0.01
-5.6: 1.17 0.03 0.47 0.01 0.45 0.01
-5.4: 1.19 0.03 0.44 0.01 0.51 0.01
-5.2: 1.27 0.03 0.44 0.01 0.59 0.01
-5.0: 1.24 0.02 0.45 0.01 0.57 0.01
-4.8: 1.34 0.03 0.55 0.01 0.53 0.01
-4.6: 1.34 0.03 0.62 0.01 0.45 0.01
-4.4: 1.20 0.04 0.61 0.00 0.34 0.01
-4.2: 1.23 0.05 0.69 0.00 0.27 0.01
-4.0: 1.27 0.05 0.77 0.00 0.23 0.01
-3.8: 1.29 0.04 0.81 0.00 0.22 0.01
-3.6: 1.43 0.05 0.92 0.00 0.23 0.01
-3.4: 1.30 0.05 0.85 0.00 0.19 0.01
-3.2: 0.81 0.06 0.49 0.00 0.14 0.01
-3.0: 0.74 0.07 0.39 0.00 0.17 0.01
-2.8: 0.67 0.06 0.33 0.00 0.18 0.01
-2.6: 0.53 0.08 0.21 0.00 0.16 0.01
-2.4: 0.41 0.07 0.14 0.00 0.13 0.01
-2.2: 0.19 0.04 0.06 0.00 0.06 0.00
-2.0: 0.14 0.04 0.04 0.00 0.04 0.00
-1.8: 0.26 0.08 0.06 0.00 0.08 0.00
-1.6: 0.08 0.02 0.02 0.00 0.02 0.00
-1.4: 0.20 0.06 0.04 0.00 0.04 0.00
-1.2: 0.15 0.02 0.05 0.00 0.01 0.00
-1.0: 0.14 0.03 0.03 0.00 0.01 0.01
-0.8: 0.12 0.03 0.02 0.00 0.00 0.01
-0.6: 0.18 0.04 0.03 0.00 0.01 0.02
-0.4: 0.16 0.04 0.02 0.00 0.00 0.02
-0.2: 0.04 0.01 0.00 0.00 0.00 0.00
0.0: 0.16 0.04 0.02 0.00 0.00 0.02
0.2: 0.02 0.00 0.00 0.00 0.00 0.00
3.2: 0.03 0.00 0.00 0.00 0.00 0.01
3.4: 0.13 0.01 0.01 0.01 0.00 0.04
3.6: 0.19 0.01 0.02 0.01 0.00 0.05
3.8: 0.18 0.01 0.02 0.01 0.00 0.05
4.0: 0.19 0.01 0.02 0.01 0.00 0.05
4.2: 0.16 0.01 0.01 0.01 0.00 0.04
4.4: 0.21 0.01 0.02 0.02 0.00 0.06
4.6: 0.20 0.01 0.02 0.01 0.00 0.06
4.8: 0.17 0.01 0.02 0.02 0.00 0.05
5.0: 0.16 0.00 0.02 0.02 0.00 0.04
5.2: 0.17 0.01 0.02 0.01 0.00 0.05
5.4: 0.17 0.01 0.02 0.02 0.00 0.05
5.6: 0.18 0.01 0.02 0.02 0.00 0.05
5.8: 0.23 0.01 0.02 0.03 0.00 0.06
6.0: 0.22 0.01 0.02 0.03 0.00 0.05
6.2: 0.20 0.01 0.02 0.03 0.00 0.04
6.4: 0.21 0.01 0.03 0.04 0.00 0.04
6.6: 0.22 0.01 0.03 0.04 0.00 0.04
6.8: 0.21 0.01 0.03 0.05 0.00 0.04
7.0: 0.21 0.01 0.03 0.05 0.00 0.04
7.2: 0.19 0.01 0.02 0.05 0.00 0.03
7.4: 0.22 0.02 0.03 0.05 0.00 0.04
7.6: 0.23 0.02 0.02 0.04 0.00 0.05
7.8: 0.23 0.02 0.02 0.03 0.00 0.06
8.0: 0.10 0.00 0.01 0.01 0.00 0.01
8.2: 0.16 0.01 0.02 0.02 0.00 0.01
8.4: 0.15 0.01 0.02 0.01 0.00 0.02
8.6: 0.18 0.01 0.02 0.01 0.00 0.03
8.8: 0.20 0.01 0.02 0.01 0.00 0.01
9.0: 0.20 0.01 0.02 0.01 0.00 0.02
9.2: 0.19 0.00 0.02 0.01 0.00 0.01
9.4: 0.23 0.00 0.02 0.01 0.00 0.01
9.6: 0.26 0.00 0.03 0.01 0.00 0.01
9.8: 0.26 0.00 0.03 0.01 0.00 0.01
10.0: 0.31 0.01 0.03 0.01 0.00 0.01
10.2: 0.31 0.01 0.03 0.01 0.00 0.02
10.4: 0.32 0.01 0.03 0.01 0.00 0.01
10.6: 0.33 0.01 0.03 0.01 0.00 0.02
10.8: 0.33 0.01 0.03 0.01 0.00 0.01
11.0: 0.35 0.01 0.04 0.01 0.00 0.01
11.2: 0.31 0.01 0.03 0.01 0.00 0.01
11.4: 0.26 0.01 0.03 0.00 0.00 0.01
11.6: 0.29 0.01 0.03 0.01 0.00 0.01
11.8: 0.33 0.01 0.03 0.01 0.00 0.01
12.0: 0.36 0.01 0.04 0.01 0.00 0.01
12.2: 0.33 0.01 0.03 0.00 0.00 0.01
12.4: 0.32 0.01 0.03 0.00 0.00 0.01
12.6: 0.29 0.01 0.03 0.00 0.00 0.01

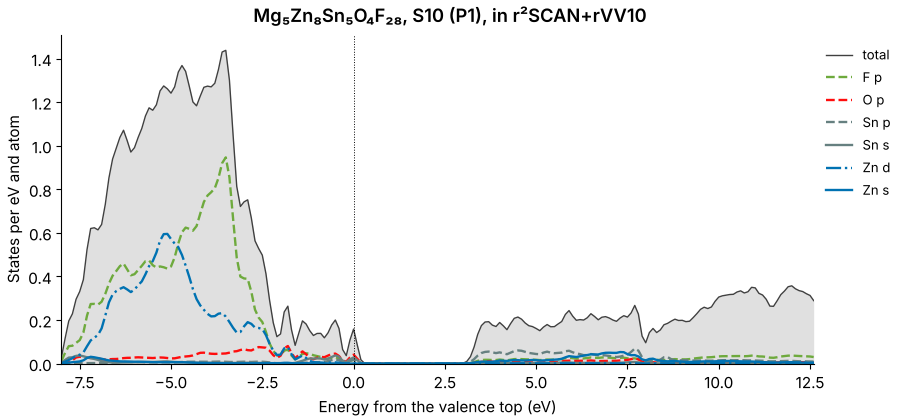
Density of states of S10, smeared by 0.1 eV. The gap on the k-mesh is 3.19 eV. The valence top has most weight on O p, and the conduction bottom on Sn p. No bands along a path were calculated for this cell of 50 atoms.

S5, an ordered state, has 50 atoms in the cell that was calculated.
Its relaxation, from the learned potential's structure, with the volume in Å³/atom, the pressure in GPa, the largest force in eV/Å and the energy in meV/atom above the last step's:
12.602 +0.31 0.343 +0.93
12.351 +1.93 0.377 +1.61
12.543 +0.08 0.061 +0.04
12.535 +0.07 0.021 0.00
Relaxed:
P1; a 6.498, b 9.930, c 10.320, α 70.7, β 89.6, γ 86.0
Mg 0.932 0.002 0.319
Mg 0.901 0.331 0.049
Mg 0.438 0.013 0.162
Mg 0.448 0.964 0.882
Mg 0.943 0.992 0.016
Zn 0.418 0.350 0.198
Zn 0.401 0.338 0.881
Zn 0.672 0.645 0.769
Zn 0.671 0.668 0.110
Zn 0.428 0.981 0.476
Zn 0.906 0.353 0.732
Zn 0.876 0.375 0.339
Zn 0.650 0.681 0.446
Sn 0.856 0.023 0.662
Sn 0.232 0.637 0.949
Sn 0.364 0.320 0.566
Sn 0.224 0.647 0.280
Sn 0.209 0.621 0.634
O 0.415 0.565 0.136
O 0.416 0.549 0.819
O 0.394 0.551 0.481
O 0.198 0.386 0.717
F 0.859 0.489 0.126
F 0.877 0.484 0.869
F 0.595 0.324 0.360
F 0.201 0.369 0.041
F 0.393 0.139 0.273
F 0.401 0.126 0.962
F 0.740 0.023 0.158
F 0.935 0.215 0.247
F 0.861 0.800 0.729
F 0.533 0.759 0.896
F 0.601 0.317 0.048
F 0.153 0.962 0.883
F 0.468 0.855 0.086
F 0.509 0.773 0.593
F 0.945 0.205 0.937
F 0.900 0.787 0.081
F 0.175 0.412 0.323
F 0.788 0.559 0.620
F 0.735 0.004 0.876
F 0.719 0.023 0.456
F 0.501 0.006 0.676
F 0.617 0.304 0.737
F 0.760 0.585 0.317
F 0.889 0.800 0.393
F 0.930 0.327 0.538
F 0.456 0.856 0.340
F 0.133 0.989 0.470
F 0.132 0.991 0.170
Mg has 6 F at 1.92–2.05 Å; Zn has 6 O/F at 1.91–2.26 Å; Sn has 3 or 4 O/F at 2.08–2.49 Å (uncounted ones from 2.54).
By those neighbours, the Mg polyhedra share corners and edges with one another and form chains; the Zn polyhedra share corners and edges with one another and form a three-dimensional network; the Sn polyhedra share corners and edges with one another and form isolated groups and chains. All the bonds between cations and anions together form a three-dimensional network.

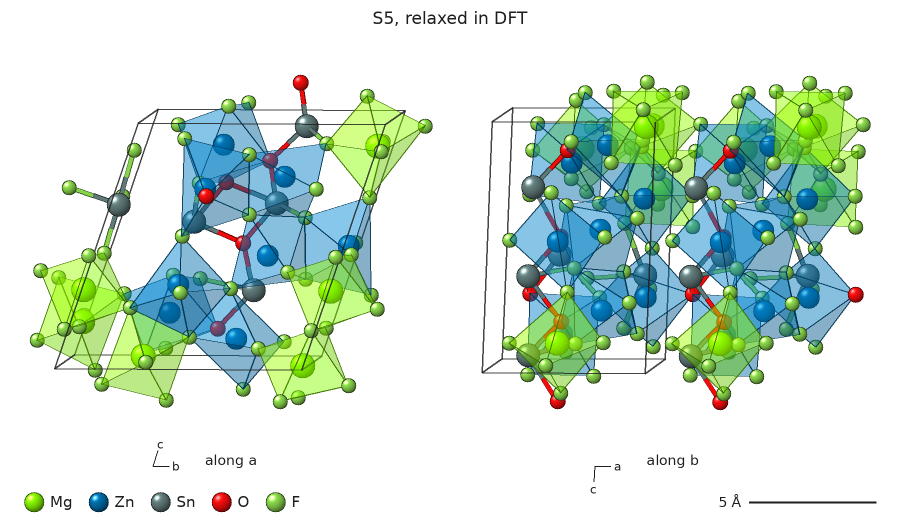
S5, relaxed in DFT, seen along a (left) and along b (right), with its conventional cell outlined. Polyhedra are drawn round Mg and Zn.

Volume 12.53 Å³/atom. Energy +2.0 meV/atom above DFT's lowest, where the learned potential had +2.3 above its own lowest of these.
On the final k-mesh, 4×3×3, the largest force is 0.021 eV/Å.
The gap is 3.23 eV, and the smallest direct one 3.24 eV.
The valence top lies at k = (0.500, 0.000, 0.000) in the calculated cell's axes, and is 38% O p, 26% Sn s, 16% Sn p and 15% F p. Its inverse masses along x, y and z are 0.03, 0.08 and 0.03 per electron mass.
The conduction bottom lies at k = (0.500, 0.333, 0.000) in the calculated cell's axes, and is 43% Sn p, 14% F p, 14% Zn s, 10% O p and 9% F s. Its inverse masses along x, y and z are 1.09, 0.46 and 0.86 per electron mass.
The relaxation and the bands in r²SCAN+rVV10 took 7263 s on 16 CPU cores (AMD EPYC).
In our DFT code, on that code's own k-mesh, r²SCAN without rVV10 gives a gap of 3.35 eV and the hybrid with 34.3% exact exchange 5.67 eV. That share is 1/ε∞, with ε∞ = 2.92 from r²SCAN's linear response for F1-1, since this one's own ε∞ wasn't calculated. Adding the shift gives 5.56 eV.
The density of states per eV and atom, smeared by 0.1 eV, against the energy in eV from the valence top. An orbital's share counts only what lies in the atoms' spheres. Energies with no states are left out. Columns: total, O p, F p, Zn s, Zn d, Sn p.
-8.0: 0.04 0.00 0.02 0.00 0.00 0.00
-7.8: 0.16 0.00 0.07 0.00 0.01 0.00
-7.6: 0.24 0.02 0.07 0.01 0.03 0.00
-7.4: 0.45 0.03 0.16 0.02 0.06 0.00
-7.2: 0.65 0.03 0.29 0.03 0.12 0.00
-7.0: 0.60 0.02 0.26 0.02 0.13 0.00
-6.8: 0.70 0.02 0.31 0.02 0.20 0.00
-6.6: 0.97 0.02 0.42 0.01 0.32 0.01
-6.4: 1.07 0.02 0.46 0.01 0.35 0.01
-6.2: 1.02 0.03 0.43 0.01 0.34 0.01
-6.0: 0.95 0.03 0.39 0.01 0.33 0.01
-5.8: 1.07 0.03 0.44 0.01 0.38 0.01
-5.6: 1.17 0.03 0.46 0.01 0.46 0.01
-5.4: 1.19 0.03 0.44 0.01 0.51 0.01
-5.2: 1.27 0.03 0.43 0.01 0.61 0.01
-5.0: 1.24 0.02 0.44 0.01 0.58 0.01
-4.8: 1.30 0.03 0.53 0.01 0.54 0.01
-4.6: 1.32 0.03 0.61 0.01 0.44 0.01
-4.4: 1.22 0.04 0.63 0.00 0.33 0.01
-4.2: 1.25 0.05 0.71 0.00 0.26 0.01
-4.0: 1.36 0.05 0.83 0.00 0.24 0.01
-3.8: 1.31 0.04 0.82 0.00 0.22 0.01
-3.6: 1.36 0.05 0.87 0.00 0.22 0.01
-3.4: 1.24 0.05 0.81 0.00 0.19 0.01
-3.2: 0.83 0.06 0.50 0.00 0.14 0.01
-3.0: 0.76 0.07 0.40 0.00 0.17 0.01
-2.8: 0.67 0.06 0.33 0.00 0.18 0.01
-2.6: 0.54 0.07 0.22 0.00 0.17 0.01
-2.4: 0.41 0.07 0.14 0.00 0.13 0.01
-2.2: 0.21 0.04 0.06 0.00 0.07 0.00
-2.0: 0.12 0.03 0.03 0.00 0.03 0.00
-1.8: 0.27 0.08 0.06 0.00 0.08 0.00
-1.6: 0.09 0.03 0.02 0.00 0.02 0.00
-1.4: 0.18 0.05 0.04 0.00 0.04 0.00
-1.2: 0.15 0.03 0.04 0.00 0.01 0.01
-1.0: 0.13 0.02 0.03 0.00 0.01 0.01
-0.8: 0.12 0.03 0.02 0.00 0.00 0.01
-0.6: 0.18 0.05 0.03 0.00 0.01 0.02
-0.4: 0.18 0.04 0.03 0.00 0.00 0.02
-0.2: 0.04 0.01 0.00 0.00 0.00 0.00
0.0: 0.16 0.04 0.02 0.00 0.00 0.02
0.2: 0.02 0.00 0.00 0.00 0.00 0.00
3.2: 0.02 0.00 0.00 0.00 0.00 0.00
3.4: 0.08 0.00 0.01 0.01 0.00 0.02
3.6: 0.15 0.01 0.01 0.01 0.00 0.04
3.8: 0.20 0.01 0.02 0.01 0.00 0.05
4.0: 0.20 0.01 0.02 0.01 0.00 0.05
4.2: 0.16 0.01 0.02 0.01 0.00 0.04
4.4: 0.20 0.01 0.02 0.02 0.00 0.05
4.6: 0.21 0.01 0.02 0.02 0.00 0.06
4.8: 0.20 0.01 0.02 0.02 0.00 0.06
5.0: 0.17 0.01 0.02 0.02 0.00 0.04
5.2: 0.15 0.00 0.02 0.01 0.00 0.04
5.4: 0.15 0.01 0.02 0.01 0.00 0.04
5.6: 0.20 0.01 0.02 0.02 0.00 0.06
5.8: 0.24 0.01 0.03 0.03 0.00 0.07
6.0: 0.23 0.01 0.03 0.03 0.00 0.06
6.2: 0.21 0.01 0.02 0.03 0.00 0.05
6.4: 0.21 0.01 0.03 0.04 0.00 0.04
6.6: 0.22 0.01 0.03 0.04 0.00 0.05
6.8: 0.22 0.01 0.03 0.05 0.00 0.04
7.0: 0.21 0.01 0.03 0.05 0.00 0.04
7.2: 0.19 0.01 0.02 0.05 0.00 0.03
7.4: 0.21 0.02 0.03 0.05 0.00 0.04
7.6: 0.24 0.02 0.02 0.04 0.00 0.06
7.8: 0.22 0.02 0.02 0.03 0.00 0.06
8.0: 0.09 0.00 0.01 0.01 0.00 0.01
8.2: 0.17 0.01 0.02 0.02 0.00 0.01
8.4: 0.18 0.01 0.02 0.01 0.00 0.03
8.6: 0.18 0.01 0.02 0.01 0.00 0.02
8.8: 0.23 0.01 0.02 0.01 0.00 0.02
9.0: 0.22 0.01 0.02 0.01 0.00 0.02
9.2: 0.19 0.00 0.02 0.01 0.00 0.01
9.4: 0.22 0.00 0.02 0.01 0.00 0.01
9.6: 0.23 0.00 0.03 0.01 0.00 0.01
9.8: 0.26 0.00 0.03 0.01 0.00 0.01
10.0: 0.27 0.01 0.03 0.01 0.00 0.01
10.2: 0.32 0.01 0.03 0.01 0.00 0.02
10.4: 0.34 0.01 0.04 0.01 0.00 0.02
10.6: 0.32 0.01 0.03 0.01 0.00 0.02
10.8: 0.33 0.01 0.03 0.01 0.00 0.01
11.0: 0.33 0.01 0.03 0.01 0.00 0.01
11.2: 0.31 0.01 0.03 0.01 0.00 0.01
11.4: 0.26 0.01 0.03 0.00 0.00 0.01
11.6: 0.28 0.01 0.03 0.00 0.00 0.01
11.8: 0.32 0.01 0.03 0.01 0.00 0.01
12.0: 0.36 0.01 0.04 0.01 0.00 0.01
12.2: 0.36 0.01 0.04 0.01 0.00 0.01
12.4: 0.31 0.01 0.03 0.00 0.00 0.01
12.6: 0.32 0.01 0.03 0.00 0.00 0.01

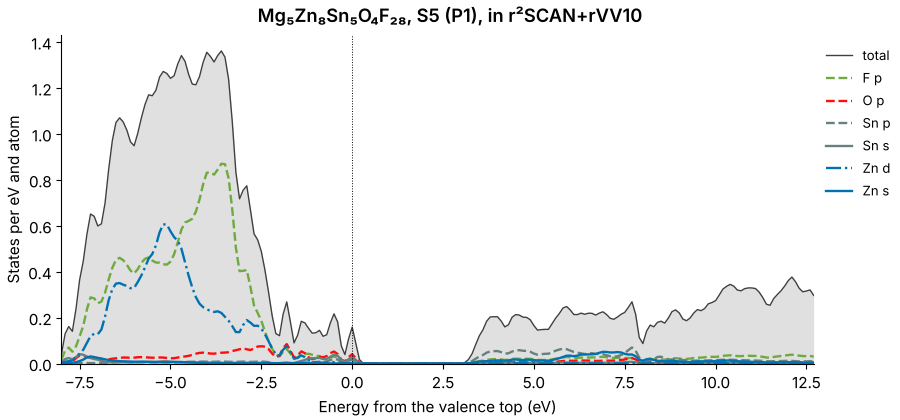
Density of states of S5, smeared by 0.1 eV. The gap on the k-mesh is 3.23 eV. The valence top has most weight on O p, and the conduction bottom on Sn p. No bands along a path were calculated for this cell of 50 atoms.

S6, an ordered state, has 50 atoms in the cell that was calculated.
Its relaxation, from the learned potential's structure, with the volume in Å³/atom, the pressure in GPa, the largest force in eV/Å and the energy in meV/atom above the last step's:
12.785 +0.38 0.361 +0.88
12.531 +1.88 0.371 +1.50
12.718 -0.02 0.064 +0.05
12.683 +0.18 0.032 0.00
Relaxed:
P1; a 6.470, b 10.058, c 10.397, α 70.3, β 89.9, γ 84.8
Mg 0.938 0.015 0.316
Mg 0.894 0.340 0.047
Mg 0.667 0.654 0.763
Mg 0.447 0.996 0.169
Mg 0.946 0.006 0.012
Zn 0.414 0.326 0.211
Zn 0.407 0.330 0.884
Zn 0.675 0.671 0.119
Zn 0.431 0.966 0.480
Zn 0.448 0.961 0.881
Zn 0.896 0.361 0.734
Zn 0.879 0.389 0.332
Zn 0.609 0.637 0.437
Sn 0.848 0.026 0.657
Sn 0.231 0.625 0.949
Sn 0.327 0.319 0.565
Sn 0.092 0.682 0.281
Sn 0.201 0.611 0.645
O 0.798 0.597 0.310
O 0.415 0.541 0.824
O 0.365 0.539 0.501
O 0.189 0.376 0.730
F 0.860 0.501 0.113
F 0.863 0.493 0.866
F 0.606 0.324 0.359
F 0.198 0.378 0.042
F 0.398 0.120 0.278
F 0.404 0.121 0.974
F 0.745 0.020 0.161
F 0.933 0.221 0.241
F 0.853 0.807 0.725
F 0.442 0.543 0.125
F 0.597 0.313 0.056
F 0.151 0.969 0.881
F 0.474 0.844 0.090
F 0.475 0.770 0.612
F 0.942 0.211 0.944
F 0.557 0.741 0.906
F 0.186 0.390 0.316
F 0.761 0.570 0.618
F 0.738 0.004 0.876
F 0.723 0.013 0.456
F 0.505 0.003 0.675
F 0.622 0.300 0.744
F 0.911 0.802 0.085
F 0.940 0.808 0.382
F 0.956 0.343 0.534
F 0.481 0.842 0.350
F 0.133 0.996 0.470
F 0.138 0.985 0.172
Mg has 6 O/F at 1.94–2.06 Å; Zn has 4 or 6 O/F at 1.91–2.27 Å (uncounted ones from 2.20); Sn has 3 or 4 O/F at 2.07–2.41 Å (uncounted ones from 2.44).
By those neighbours, the Mg polyhedra share corners and edges with one another and form chains; the Zn polyhedra share corners and edges with one another and form a three-dimensional network; the Sn polyhedra share corners and edges with one another and form isolated groups. All the bonds between cations and anions together form a three-dimensional network.

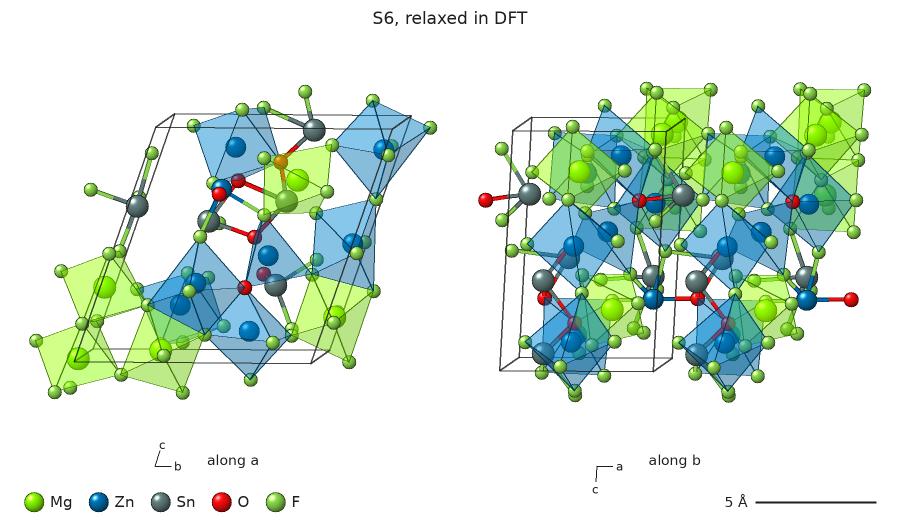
S6, relaxed in DFT, seen along a (left) and along b (right), with its conventional cell outlined. Polyhedra are drawn round Mg and Zn where four to nine neighbours enclose it.

Volume 12.68 Å³/atom. Energy +2.1 meV/atom above DFT's lowest, where the learned potential had +2.4 above its own lowest of these.
On the final k-mesh, 4×3×3, the largest force is 0.032 eV/Å.
The gap is 3.11 eV, and direct to within 0.005 eV.
The valence top lies at k = (0.500, 0.000, 0.000) in the calculated cell's axes, and is 39% O p, 24% Sn s, 19% Sn p and 14% F p. Its inverse masses along x, y and z are 0.07, 0.04 and 0.01 per electron mass.
The conduction bottom lies at k = (0.500, 0.333, 0.000) in the calculated cell's axes, and is 31% Sn p, 22% Zn s, 17% F p, 10% F s and 6% O p. Its inverse masses along x, y and z are 0.97, 0.44 and 0.74 per electron mass.
The relaxation and the bands in r²SCAN+rVV10 took 9060 s on 16 CPU cores (AMD EPYC).
In our DFT code, on that code's own k-mesh, r²SCAN without rVV10 gives a gap of 3.21 eV and the hybrid with 34.3% exact exchange 5.39 eV. That share is 1/ε∞, with ε∞ = 2.92 from r²SCAN's linear response for F1-1, since this one's own ε∞ wasn't calculated. Adding the shift gives 5.29 eV.
The density of states per eV and atom, smeared by 0.1 eV, against the energy in eV from the valence top. An orbital's share counts only what lies in the atoms' spheres. Energies with no states are left out. Columns: total, O p, F p, Zn s, Zn d, Sn p.
-8.0: 0.30 0.01 0.13 0.00 0.02 0.00
-7.8: 0.28 0.01 0.12 0.01 0.03 0.00
-7.6: 0.42 0.02 0.18 0.02 0.07 0.00
-7.4: 0.54 0.02 0.24 0.02 0.12 0.00
-7.2: 0.74 0.03 0.33 0.02 0.19 0.00
-7.0: 0.78 0.02 0.35 0.02 0.22 0.00
-6.8: 0.94 0.02 0.40 0.01 0.31 0.01
-6.6: 1.02 0.03 0.42 0.01 0.34 0.01
-6.4: 1.12 0.03 0.45 0.01 0.40 0.01
-6.2: 1.09 0.03 0.44 0.01 0.40 0.01
-6.0: 1.08 0.03 0.43 0.01 0.42 0.01
-5.8: 1.13 0.03 0.43 0.01 0.47 0.01
-5.6: 1.27 0.03 0.47 0.01 0.56 0.01
-5.4: 1.34 0.02 0.51 0.01 0.59 0.01
-5.2: 1.36 0.02 0.55 0.01 0.56 0.01
-5.0: 1.38 0.02 0.62 0.01 0.50 0.01
-4.8: 1.25 0.02 0.64 0.01 0.37 0.01
-4.6: 1.07 0.03 0.59 0.00 0.26 0.01
-4.4: 1.22 0.03 0.72 0.00 0.24 0.01
-4.2: 1.44 0.04 0.90 0.00 0.26 0.01
-4.0: 1.45 0.03 0.96 0.00 0.22 0.01
-3.8: 1.18 0.04 0.77 0.00 0.18 0.01
-3.6: 1.15 0.05 0.72 0.00 0.21 0.01
-3.4: 0.79 0.05 0.43 0.00 0.19 0.01
-3.2: 0.56 0.05 0.26 0.00 0.17 0.01
-3.0: 0.46 0.04 0.20 0.00 0.16 0.01
-2.8: 0.43 0.07 0.16 0.00 0.13 0.01
-2.6: 0.32 0.09 0.09 0.00 0.07 0.01
-2.4: 0.20 0.06 0.05 0.00 0.05 0.00
-2.2: 0.21 0.08 0.04 0.00 0.05 0.00
-2.0: 0.34 0.13 0.06 0.00 0.07 0.00
-1.8: 0.18 0.06 0.04 0.00 0.03 0.01
-1.6: 0.23 0.05 0.06 0.00 0.03 0.01
-1.4: 0.18 0.04 0.04 0.00 0.01 0.01
-1.2: 0.08 0.02 0.02 0.00 0.00 0.01
-1.0: 0.12 0.03 0.02 0.00 0.00 0.01
-0.8: 0.12 0.03 0.02 0.00 0.00 0.01
-0.6: 0.14 0.03 0.02 0.00 0.00 0.01
-0.4: 0.01 0.00 0.00 0.00 0.00 0.00
-0.2: 0.03 0.01 0.00 0.00 0.00 0.00
0.0: 0.16 0.04 0.02 0.00 0.00 0.02
0.2: 0.02 0.00 0.00 0.00 0.00 0.00
3.0: 0.01 0.00 0.00 0.00 0.00 0.00
3.2: 0.13 0.01 0.01 0.01 0.00 0.03
3.4: 0.18 0.01 0.02 0.01 0.00 0.04
3.6: 0.14 0.01 0.01 0.01 0.00 0.03
3.8: 0.15 0.00 0.02 0.02 0.00 0.03
4.0: 0.18 0.01 0.02 0.02 0.00 0.04
4.2: 0.20 0.01 0.02 0.02 0.00 0.05
4.4: 0.16 0.01 0.02 0.01 0.00 0.04
4.6: 0.17 0.01 0.02 0.01 0.00 0.04
4.8: 0.19 0.01 0.02 0.01 0.00 0.05
5.0: 0.19 0.01 0.02 0.02 0.00 0.05
5.2: 0.20 0.01 0.02 0.02 0.00 0.05
5.4: 0.23 0.01 0.03 0.03 0.00 0.06
5.6: 0.23 0.01 0.03 0.03 0.00 0.06
5.8: 0.21 0.01 0.03 0.03 0.00 0.05
6.0: 0.21 0.01 0.03 0.04 0.00 0.05
6.2: 0.21 0.01 0.03 0.04 0.00 0.04
6.4: 0.23 0.01 0.03 0.05 0.00 0.04
6.6: 0.23 0.01 0.03 0.04 0.00 0.05
6.8: 0.26 0.01 0.03 0.05 0.00 0.05
7.0: 0.18 0.01 0.02 0.04 0.00 0.03
7.2: 0.22 0.01 0.03 0.05 0.00 0.04
7.4: 0.23 0.02 0.02 0.03 0.00 0.05
7.6: 0.21 0.02 0.02 0.02 0.00 0.05
7.8: 0.12 0.01 0.01 0.01 0.00 0.01
8.0: 0.16 0.01 0.02 0.01 0.00 0.02
8.2: 0.14 0.01 0.01 0.01 0.00 0.02
8.4: 0.20 0.01 0.02 0.01 0.00 0.02
8.6: 0.21 0.01 0.02 0.01 0.00 0.02
8.8: 0.28 0.01 0.03 0.01 0.00 0.02
9.0: 0.24 0.01 0.02 0.01 0.00 0.02
9.2: 0.27 0.01 0.03 0.01 0.00 0.02
9.4: 0.32 0.01 0.03 0.01 0.00 0.02
9.6: 0.28 0.01 0.03 0.01 0.00 0.02
9.8: 0.25 0.01 0.03 0.01 0.00 0.02
10.0: 0.30 0.01 0.03 0.01 0.00 0.02
10.2: 0.28 0.01 0.03 0.01 0.00 0.01
10.4: 0.31 0.01 0.03 0.01 0.00 0.01
10.6: 0.28 0.01 0.03 0.01 0.00 0.01
10.8: 0.30 0.01 0.03 0.01 0.00 0.01
11.0: 0.31 0.01 0.03 0.01 0.00 0.01
11.2: 0.30 0.01 0.03 0.01 0.00 0.01
11.4: 0.35 0.01 0.04 0.01 0.00 0.01
11.6: 0.34 0.01 0.03 0.01 0.00 0.01
11.8: 0.32 0.01 0.03 0.00 0.00 0.01
12.0: 0.34 0.01 0.04 0.00 0.00 0.01
12.2: 0.34 0.01 0.04 0.00 0.00 0.01

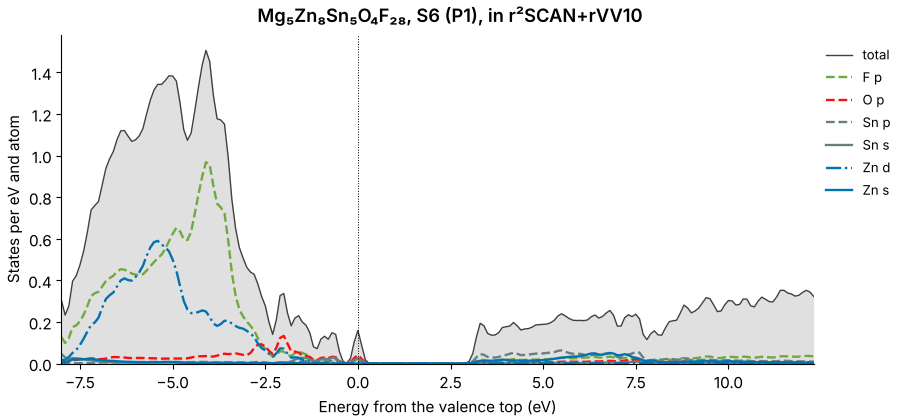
Density of states of S6, smeared by 0.1 eV. The gap on the k-mesh is 3.11 eV. The valence top has most weight on O p, and the conduction bottom on Sn p. No bands along a path were calculated for this cell of 50 atoms.

S7, an ordered state, has 50 atoms in the cell that was calculated.
Its relaxation, from the learned potential's structure, with the volume in Å³/atom, the pressure in GPa, the largest force in eV/Å and the energy in meV/atom above the last step's:
12.603 +0.35 0.332 +0.92
12.352 +1.84 0.339 +1.69
12.563 -0.05 0.053 +0.07
12.533 +0.13 0.070 +0.06
12.550 +0.04 0.019 0.00
Relaxed:
P1; a 6.500, b 9.986, c 10.319, α 69.9, β 90.0, γ 86.2
Mg 0.936 0.999 0.317
Mg 0.902 0.331 0.051
Mg 0.433 0.975 0.472
Mg 0.438 0.011 0.161
Mg 0.939 0.995 0.013
Zn 0.420 0.347 0.202
Zn 0.402 0.340 0.884
Zn 0.674 0.646 0.768
Zn 0.673 0.668 0.109
Zn 0.444 0.969 0.874
Zn 0.907 0.355 0.733
Zn 0.877 0.373 0.340
Zn 0.651 0.680 0.444
Sn 0.859 0.023 0.650
Sn 0.237 0.638 0.949
Sn 0.365 0.321 0.572
Sn 0.226 0.644 0.278
Sn 0.210 0.622 0.632
O 0.419 0.562 0.137
O 0.417 0.550 0.820
O 0.395 0.551 0.480
O 0.198 0.389 0.719
F 0.861 0.488 0.127
F 0.879 0.486 0.871
F 0.598 0.316 0.366
F 0.202 0.370 0.044
F 0.396 0.133 0.278
F 0.400 0.130 0.964
F 0.740 0.022 0.156
F 0.937 0.213 0.249
F 0.865 0.801 0.726
F 0.543 0.757 0.897
F 0.602 0.317 0.052
F 0.148 0.971 0.876
F 0.467 0.852 0.089
F 0.509 0.772 0.591
F 0.942 0.208 0.938
F 0.898 0.791 0.076
F 0.177 0.408 0.325
F 0.790 0.561 0.620
F 0.733 0.012 0.866
F 0.723 0.015 0.451
F 0.499 0.004 0.661
F 0.615 0.309 0.739
F 0.759 0.582 0.317
F 0.891 0.796 0.389
F 0.932 0.327 0.541
F 0.457 0.858 0.342
F 0.137 0.982 0.471
F 0.132 0.990 0.167
Mg has 6 F at 1.92–2.11 Å; Zn has 5 or 6 O/F at 1.92–2.21 Å (uncounted ones from 2.24); Sn has 3 or 4 O/F at 2.08–2.48 Å (uncounted ones from 2.54).
By those neighbours, the Mg polyhedra share corners and edges with one another and form chains; the Zn polyhedra share corners and edges with one another and form a three-dimensional network; the Sn polyhedra share corners and edges with one another and form isolated groups and chains. All the bonds between cations and anions together form a three-dimensional network.

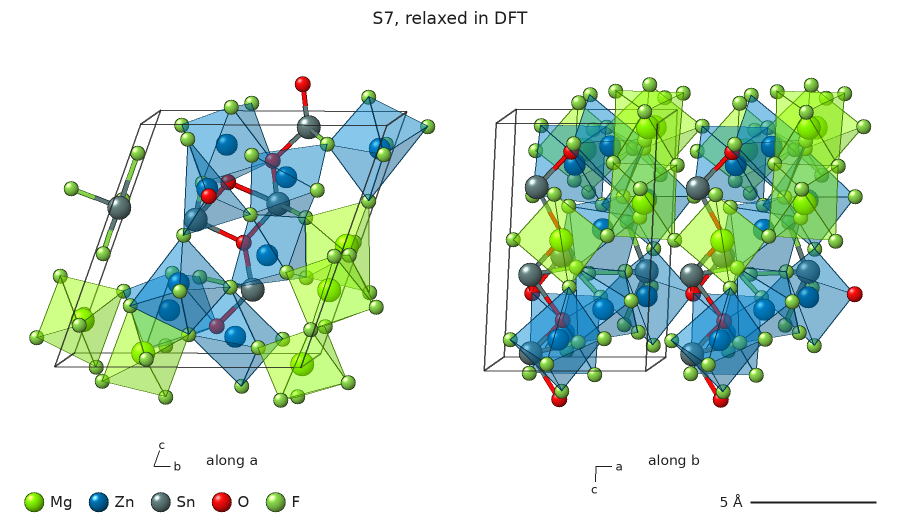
S7, relaxed in DFT, seen along a (left) and along b (right), with its conventional cell outlined. Polyhedra are drawn round Mg and Zn.

Volume 12.55 Å³/atom. Energy +2.3 meV/atom above DFT's lowest, where the learned potential had +2.5 above its own lowest of these.
On the final k-mesh, 4×3×3, the largest force is 0.018 eV/Å.
The gap is 3.23 eV, and the smallest direct one 3.24 eV.
The valence top lies at k = (0.500, 0.000, 0.000) in the calculated cell's axes, and is 38% O p, 26% Sn s, 16% Sn p and 15% F p. Its inverse masses along x, y and z are 0.03, 0.09 and 0.04 per electron mass.
The conduction bottom lies at k = (0.500, 0.333, 0.000) in the calculated cell's axes, and is 43% Sn p, 14% F p, 13% Zn s, 10% O p and 9% F s. Its inverse masses along x, y and z are 1.11, 0.41 and 0.88 per electron mass.
The relaxation and the bands in r²SCAN+rVV10 took 8275 s on 16 CPU cores (AMD EPYC).
In our DFT code, on that code's own k-mesh, r²SCAN without rVV10 gives a gap of 3.35 eV and the hybrid with 34.3% exact exchange 5.67 eV. That share is 1/ε∞, with ε∞ = 2.92 from r²SCAN's linear response for F1-1, since this one's own ε∞ wasn't calculated. Adding the shift gives 5.54 eV.
The density of states per eV and atom, smeared by 0.1 eV, against the energy in eV from the valence top. An orbital's share counts only what lies in the atoms' spheres. Energies with no states are left out. Columns: total, O p, F p, Zn s, Zn d, Sn p.
-8.0: 0.03 0.00 0.01 0.00 0.00 0.00
-7.8: 0.17 0.00 0.07 0.00 0.01 0.00
-7.6: 0.25 0.03 0.08 0.01 0.03 0.00
-7.4: 0.42 0.03 0.15 0.01 0.06 0.00
-7.2: 0.66 0.02 0.30 0.03 0.11 0.00
-7.0: 0.65 0.02 0.29 0.03 0.14 0.00
-6.8: 0.70 0.02 0.30 0.02 0.21 0.00
-6.6: 0.98 0.02 0.42 0.01 0.33 0.01
-6.4: 1.02 0.02 0.44 0.01 0.34 0.01
-6.2: 1.04 0.03 0.45 0.01 0.34 0.01
-6.0: 0.94 0.03 0.39 0.01 0.32 0.01
-5.8: 1.05 0.03 0.43 0.01 0.38 0.01
-5.6: 1.15 0.03 0.45 0.01 0.45 0.01
-5.4: 1.21 0.03 0.45 0.01 0.53 0.01
-5.2: 1.23 0.03 0.42 0.01 0.58 0.01
-5.0: 1.22 0.02 0.43 0.01 0.57 0.01
-4.8: 1.33 0.03 0.54 0.01 0.55 0.01
-4.6: 1.36 0.03 0.63 0.01 0.46 0.01
-4.4: 1.22 0.04 0.63 0.00 0.33 0.01
-4.2: 1.20 0.04 0.69 0.00 0.26 0.01
-4.0: 1.37 0.05 0.84 0.00 0.24 0.01
-3.8: 1.36 0.05 0.85 0.00 0.23 0.01
-3.6: 1.34 0.05 0.86 0.00 0.22 0.01
-3.4: 1.24 0.05 0.81 0.00 0.19 0.01
-3.2: 0.79 0.06 0.47 0.00 0.13 0.01
-3.0: 0.74 0.07 0.40 0.00 0.16 0.01
-2.8: 0.72 0.06 0.36 0.00 0.20 0.01
-2.6: 0.59 0.08 0.25 0.00 0.18 0.01
-2.4: 0.37 0.07 0.13 0.00 0.12 0.01
-2.2: 0.20 0.04 0.06 0.00 0.06 0.00
-2.0: 0.12 0.03 0.03 0.00 0.03 0.00
-1.8: 0.26 0.08 0.06 0.00 0.07 0.00
-1.6: 0.09 0.02 0.02 0.00 0.02 0.00
-1.4: 0.18 0.05 0.04 0.00 0.04 0.00
-1.2: 0.16 0.03 0.04 0.00 0.02 0.01
-1.0: 0.14 0.02 0.03 0.00 0.01 0.01
-0.8: 0.13 0.03 0.03 0.00 0.00 0.01
-0.6: 0.18 0.05 0.03 0.00 0.01 0.02
-0.4: 0.17 0.04 0.02 0.00 0.00 0.02
-0.2: 0.04 0.01 0.00 0.00 0.00 0.00
0.0: 0.16 0.04 0.02 0.00 0.00 0.02
0.2: 0.02 0.00 0.00 0.00 0.00 0.00
3.2: 0.02 0.00 0.00 0.00 0.00 0.01
3.4: 0.09 0.00 0.01 0.01 0.00 0.02
3.6: 0.17 0.01 0.02 0.01 0.00 0.04
3.8: 0.19 0.01 0.02 0.01 0.00 0.05
4.0: 0.19 0.01 0.02 0.01 0.00 0.05
4.2: 0.17 0.01 0.02 0.01 0.00 0.05
4.4: 0.20 0.01 0.02 0.02 0.00 0.06
4.6: 0.18 0.01 0.02 0.01 0.00 0.05
4.8: 0.17 0.01 0.02 0.01 0.00 0.05
5.0: 0.17 0.01 0.02 0.01 0.00 0.04
5.2: 0.15 0.00 0.02 0.01 0.00 0.04
5.4: 0.21 0.01 0.02 0.02 0.00 0.06
5.6: 0.18 0.01 0.02 0.02 0.00 0.05
5.8: 0.26 0.01 0.03 0.03 0.00 0.07
6.0: 0.24 0.01 0.03 0.04 0.00 0.05
6.2: 0.16 0.01 0.02 0.03 0.00 0.03
6.4: 0.20 0.01 0.02 0.04 0.00 0.04
6.6: 0.24 0.01 0.03 0.05 0.00 0.05
6.8: 0.25 0.01 0.03 0.05 0.00 0.05
7.0: 0.23 0.01 0.03 0.05 0.00 0.04
7.2: 0.21 0.01 0.03 0.05 0.00 0.04
7.4: 0.24 0.02 0.03 0.06 0.00 0.04
7.6: 0.25 0.02 0.03 0.05 0.00 0.06
7.8: 0.18 0.02 0.01 0.02 0.00 0.05
8.0: 0.10 0.00 0.01 0.01 0.00 0.01
8.2: 0.13 0.00 0.02 0.02 0.00 0.01
8.4: 0.18 0.01 0.02 0.01 0.00 0.03
8.6: 0.22 0.01 0.02 0.01 0.00 0.03
8.8: 0.18 0.00 0.02 0.01 0.00 0.01
9.0: 0.20 0.01 0.02 0.01 0.00 0.02
9.2: 0.20 0.00 0.02 0.01 0.00 0.02
9.4: 0.24 0.00 0.03 0.01 0.00 0.02
9.6: 0.24 0.00 0.03 0.01 0.00 0.01
9.8: 0.29 0.01 0.03 0.01 0.00 0.02
10.0: 0.29 0.01 0.03 0.01 0.00 0.02
10.2: 0.31 0.01 0.03 0.01 0.00 0.02
10.4: 0.31 0.01 0.03 0.01 0.00 0.01
10.6: 0.34 0.01 0.04 0.01 0.00 0.02
10.8: 0.33 0.01 0.03 0.01 0.00 0.01
11.0: 0.30 0.01 0.03 0.01 0.00 0.01
11.2: 0.31 0.01 0.03 0.01 0.00 0.01
11.4: 0.27 0.01 0.03 0.01 0.00 0.01
11.6: 0.27 0.00 0.03 0.00 0.00 0.01
11.8: 0.30 0.01 0.03 0.01 0.00 0.01
12.0: 0.34 0.01 0.04 0.01 0.00 0.01
12.2: 0.35 0.01 0.04 0.01 0.00 0.01
12.4: 0.33 0.01 0.03 0.00 0.00 0.01
12.6: 0.31 0.01 0.03 0.00 0.00 0.01

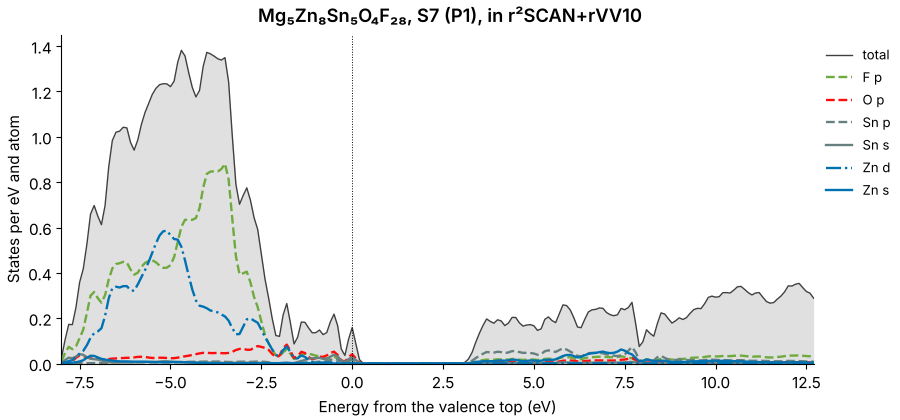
Density of states of S7, smeared by 0.1 eV. The gap on the k-mesh is 3.23 eV. The valence top has most weight on O p, and the conduction bottom on Sn p. No bands along a path were calculated for this cell of 50 atoms.

S8, an ordered state, has 50 atoms in the cell that was calculated.
Its relaxation, from the learned potential's structure, with the volume in Å³/atom, the pressure in GPa, the largest force in eV/Å and the energy in meV/atom above the last step's:
12.556 +0.34 0.336 +0.80
12.524 +0.07 0.059 +0.01
12.530 -0.04 0.019 0.00
Relaxed:
P1; a 6.521, b 10.000, c 10.239, α 70.1, β 89.9, γ 86.3
Mg 0.918 0.008 0.321
Mg 0.892 0.338 0.055
Mg 0.428 0.980 0.483
Mg 0.422 0.018 0.165
Mg 0.922 0.002 0.016
Zn 0.406 0.353 0.205
Zn 0.390 0.346 0.889
Zn 0.671 0.650 0.772
Zn 0.664 0.673 0.115
Zn 0.437 0.975 0.873
Zn 0.904 0.359 0.735
Zn 0.868 0.379 0.345
Zn 0.644 0.687 0.448
Sn 0.923 0.020 0.655
Sn 0.234 0.648 0.951
Sn 0.382 0.326 0.576
Sn 0.217 0.650 0.283
Sn 0.206 0.625 0.635
O 0.408 0.569 0.142
O 0.410 0.556 0.824
O 0.396 0.557 0.483
O 0.193 0.394 0.719
F 0.853 0.495 0.130
F 0.875 0.492 0.874
F 0.587 0.329 0.364
F 0.192 0.372 0.049
F 0.388 0.139 0.285
F 0.390 0.136 0.966
F 0.724 0.031 0.159
F 0.926 0.220 0.254
F 0.865 0.804 0.730
F 0.541 0.760 0.901
F 0.593 0.324 0.055
F 0.137 0.972 0.887
F 0.456 0.859 0.091
F 0.510 0.776 0.597
F 0.934 0.214 0.941
F 0.884 0.798 0.080
F 0.166 0.414 0.334
F 0.790 0.565 0.621
F 0.725 0.021 0.859
F 0.718 0.026 0.469
F 0.412 0.004 0.668
F 0.609 0.321 0.746
F 0.759 0.588 0.323
F 0.876 0.808 0.393
F 0.902 0.317 0.551
F 0.448 0.867 0.347
F 0.127 0.985 0.473
F 0.116 0.999 0.171
Mg has 6 F at 1.92–2.11 Å; Zn has 5 or 6 O/F at 1.92–2.24 Å (uncounted ones from 2.25); Sn has 3 or 4 O/F at 2.09–2.46 Å (uncounted ones from 2.52).
By those neighbours, the Mg polyhedra share corners and edges with one another and form chains; the Zn polyhedra share corners and edges with one another and form a three-dimensional network; the Sn polyhedra share corners and edges with one another and form isolated groups and chains. All the bonds between cations and anions together form a three-dimensional network.

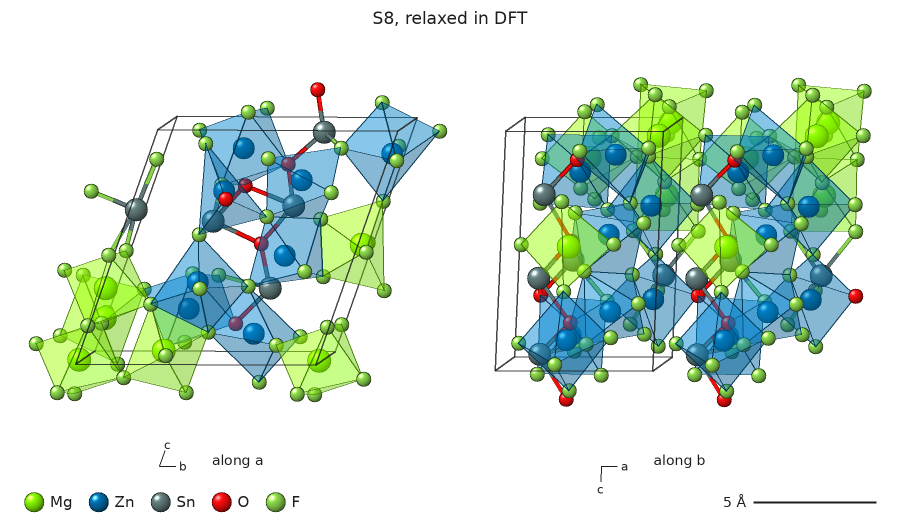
S8, relaxed in DFT, seen along a (left) and along b (right), with its conventional cell outlined. Polyhedra are drawn round Mg and Zn.

Volume 12.53 Å³/atom. Energy +2.8 meV/atom above DFT's lowest, where the learned potential had +3.0 above its own lowest of these.
On the final k-mesh, 4×3×3, the largest force is 0.026 eV/Å.
The gap is 3.20 eV, and the smallest direct one 3.20 eV.
The valence top lies at k = (0.500, 0.000, 0.000) in the calculated cell's axes, and is 38% O p, 25% Sn s, 16% Sn p and 16% F p. Its inverse masses along x, y and z are 0.06, 0.07 and 0.01 per electron mass.
The conduction bottom lies at k = (0.500, 0.333, 0.000) in the calculated cell's axes, and is 45% Sn p, 14% F p, 12% Zn s, 10% O p and 9% F s. Its inverse masses along x, y and z are 1.11, 0.36 and 0.88 per electron mass.
The relaxation and the bands in r²SCAN+rVV10 took 6440 s on 16 CPU cores (AMD EPYC).
In our DFT code, on that code's own k-mesh, r²SCAN without rVV10 gives a gap of 3.31 eV and the hybrid with 34.3% exact exchange 5.62 eV. That share is 1/ε∞, with ε∞ = 2.92 from r²SCAN's linear response for F1-1, since this one's own ε∞ wasn't calculated. Adding the shift gives 5.51 eV.
The density of states per eV and atom, smeared by 0.1 eV, against the energy in eV from the valence top. An orbital's share counts only what lies in the atoms' spheres. Energies with no states are left out. Columns: total, O p, F p, Zn s, Zn d, Sn p.
-8.0: 0.01 0.00 0.00 0.00 0.00 0.00
-7.8: 0.18 0.01 0.07 0.00 0.01 0.00
-7.6: 0.31 0.03 0.10 0.01 0.04 0.00
-7.4: 0.33 0.03 0.12 0.01 0.04 0.00
-7.2: 0.58 0.03 0.26 0.03 0.09 0.00
-7.0: 0.67 0.02 0.30 0.03 0.13 0.00
-6.8: 0.71 0.02 0.31 0.02 0.21 0.00
-6.6: 0.90 0.02 0.39 0.01 0.31 0.00
-6.4: 0.99 0.02 0.43 0.01 0.33 0.01
-6.2: 1.10 0.03 0.47 0.01 0.36 0.01
-6.0: 0.96 0.03 0.41 0.01 0.32 0.01
-5.8: 1.06 0.03 0.44 0.01 0.37 0.01
-5.6: 1.14 0.03 0.46 0.01 0.43 0.01
-5.4: 1.21 0.03 0.45 0.01 0.51 0.01
-5.2: 1.25 0.03 0.44 0.01 0.57 0.01
-5.0: 1.26 0.03 0.45 0.01 0.58 0.01
-4.8: 1.34 0.03 0.55 0.01 0.54 0.01
-4.6: 1.38 0.03 0.65 0.01 0.46 0.01
-4.4: 1.17 0.04 0.59 0.00 0.34 0.01
-4.2: 1.14 0.05 0.62 0.00 0.27 0.01
-4.0: 1.32 0.05 0.78 0.00 0.26 0.01
-3.8: 1.28 0.05 0.79 0.00 0.22 0.01
-3.6: 1.42 0.05 0.91 0.00 0.23 0.01
-3.4: 1.37 0.05 0.90 0.00 0.21 0.01
-3.2: 0.83 0.06 0.50 0.00 0.14 0.01
-3.0: 0.72 0.06 0.39 0.00 0.15 0.01
-2.8: 0.67 0.06 0.33 0.00 0.18 0.01
-2.6: 0.62 0.08 0.26 0.00 0.20 0.01
-2.4: 0.43 0.07 0.16 0.00 0.14 0.01
-2.2: 0.20 0.04 0.06 0.00 0.06 0.00
-2.0: 0.12 0.03 0.03 0.00 0.04 0.00
-1.8: 0.27 0.08 0.07 0.00 0.08 0.00
-1.6: 0.09 0.03 0.02 0.00 0.02 0.00
-1.4: 0.19 0.06 0.04 0.00 0.04 0.00
-1.2: 0.15 0.03 0.04 0.00 0.01 0.00
-1.0: 0.15 0.03 0.04 0.00 0.01 0.01
-0.8: 0.12 0.03 0.02 0.00 0.00 0.01
-0.6: 0.19 0.05 0.03 0.00 0.01 0.02
-0.4: 0.16 0.03 0.02 0.00 0.00 0.02
-0.2: 0.03 0.01 0.00 0.00 0.00 0.00
0.0: 0.16 0.04 0.02 0.00 0.00 0.02
0.2: 0.02 0.00 0.00 0.00 0.00 0.00
3.2: 0.03 0.00 0.00 0.00 0.00 0.01
3.4: 0.13 0.01 0.01 0.01 0.00 0.04
3.6: 0.19 0.01 0.02 0.01 0.00 0.05
3.8: 0.16 0.01 0.02 0.01 0.00 0.05
4.0: 0.19 0.01 0.02 0.01 0.00 0.05
4.2: 0.17 0.01 0.02 0.01 0.00 0.05
4.4: 0.22 0.01 0.02 0.02 0.00 0.06
4.6: 0.19 0.01 0.02 0.01 0.00 0.06
4.8: 0.15 0.00 0.02 0.01 0.00 0.04
5.0: 0.13 0.00 0.01 0.01 0.00 0.04
5.2: 0.18 0.01 0.02 0.01 0.00 0.05
5.4: 0.22 0.01 0.02 0.02 0.00 0.07
5.6: 0.17 0.01 0.02 0.02 0.00 0.05
5.8: 0.24 0.01 0.03 0.03 0.00 0.06
6.0: 0.23 0.01 0.03 0.04 0.00 0.05
6.2: 0.15 0.01 0.02 0.03 0.00 0.03
6.4: 0.19 0.01 0.02 0.04 0.00 0.04
6.6: 0.21 0.01 0.02 0.04 0.00 0.04
6.8: 0.23 0.01 0.03 0.05 0.00 0.04
7.0: 0.22 0.01 0.03 0.05 0.00 0.04
7.2: 0.22 0.01 0.03 0.05 0.00 0.04
7.4: 0.23 0.02 0.03 0.06 0.00 0.04
7.6: 0.26 0.02 0.03 0.05 0.00 0.05
7.8: 0.21 0.02 0.02 0.03 0.00 0.06
8.0: 0.11 0.00 0.01 0.01 0.00 0.01
8.2: 0.12 0.00 0.01 0.02 0.00 0.01
8.4: 0.15 0.01 0.01 0.01 0.00 0.02
8.6: 0.21 0.01 0.02 0.01 0.00 0.03
8.8: 0.19 0.01 0.02 0.01 0.00 0.01
9.0: 0.17 0.00 0.02 0.01 0.00 0.01
9.2: 0.21 0.00 0.02 0.01 0.00 0.02
9.4: 0.24 0.00 0.03 0.01 0.00 0.02
9.6: 0.25 0.00 0.03 0.01 0.00 0.01
9.8: 0.28 0.01 0.03 0.01 0.00 0.02
10.0: 0.29 0.01 0.03 0.01 0.00 0.01
10.2: 0.32 0.01 0.03 0.01 0.00 0.02
10.4: 0.31 0.01 0.03 0.01 0.00 0.02
10.6: 0.35 0.01 0.04 0.01 0.00 0.02
10.8: 0.34 0.01 0.04 0.01 0.00 0.01
11.0: 0.34 0.01 0.04 0.01 0.00 0.01
11.2: 0.30 0.01 0.03 0.01 0.00 0.01
11.4: 0.30 0.01 0.03 0.01 0.00 0.01
11.6: 0.27 0.01 0.03 0.00 0.00 0.01
11.8: 0.30 0.01 0.03 0.01 0.00 0.01
12.0: 0.35 0.01 0.04 0.01 0.00 0.01
12.2: 0.35 0.01 0.04 0.01 0.00 0.01
12.4: 0.32 0.01 0.03 0.00 0.00 0.01
12.6: 0.31 0.01 0.03 0.00 0.00 0.01

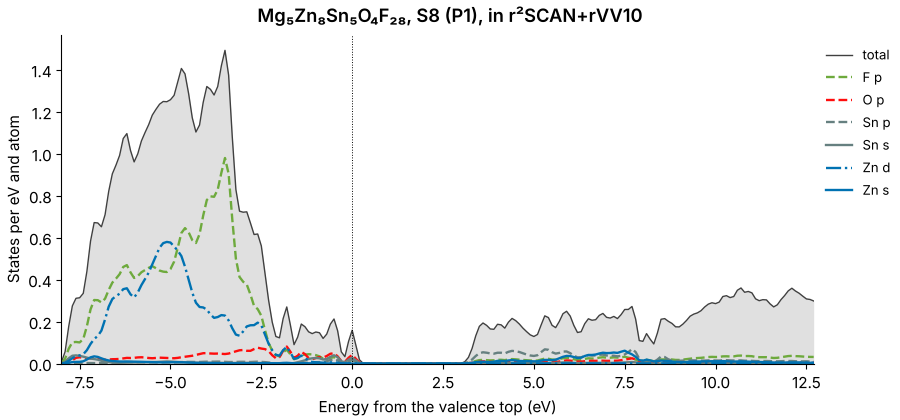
Density of states of S8, smeared by 0.1 eV. The gap on the k-mesh is 3.20 eV. The valence top has most weight on O p, and the conduction bottom on Sn p. No bands along a path were calculated for this cell of 50 atoms.

S86, an ordered state, has 50 atoms in the cell that was calculated.
Its relaxation, from the learned potential's structure, with the volume in Å³/atom, the pressure in GPa, the largest force in eV/Å and the energy in meV/atom above the last step's:
14.287 +0.27 0.462 +1.44
14.038 +0.96 0.461 +0.97
14.052 -0.01 0.069 +0.16
14.038 -0.06 0.075 +0.07
14.013 +0.07 0.016 0.00
Relaxed:
P1; a 5.945, b 10.422, c 12.115, α 108.5, β 99.5, γ 90.1
Mg 0.900 0.810 0.174
Mg 0.286 0.158 0.801
Mg 0.078 0.971 0.974
Mg 0.586 0.969 0.976
Mg 0.757 0.656 0.788
Zn 0.329 0.725 0.986
Zn 0.840 0.234 0.985
Zn 0.624 0.387 0.482
Zn 0.215 0.612 0.593
Zn 0.760 0.310 0.735
Zn 0.595 0.484 0.987
Zn 0.087 0.482 0.981
Zn 0.400 0.272 0.154
Sn 0.413 0.624 0.252
Sn 0.153 0.259 0.539
Sn 0.256 0.914 0.516
Sn 0.774 0.746 0.533
Sn 0.644 0.054 0.373
O 0.364 0.592 0.072
O 0.815 0.368 0.905
O 0.104 0.734 0.504
O 0.802 0.238 0.492
F 0.801 0.532 0.463
F 0.507 0.697 0.680
F 0.317 0.348 0.899
F 0.876 0.612 0.091
F 0.902 0.975 0.490
F 0.913 0.002 0.278
F 0.036 0.612 0.880
F 0.637 0.351 0.100
F 0.104 0.852 0.074
F 0.551 0.106 0.895
F 0.489 0.192 0.696
F 0.186 0.780 0.274
F 0.366 0.077 0.074
F 0.551 0.613 0.884
F 0.949 0.700 0.685
F 0.137 0.456 0.647
F 0.305 0.859 0.896
F 0.863 0.087 0.063
F 0.799 0.859 0.883
F 0.329 0.461 0.470
F 0.621 0.851 0.076
F 0.067 0.110 0.893
F 0.125 0.347 0.104
F 0.683 0.460 0.676
F 0.042 0.222 0.696
F 0.681 0.769 0.274
F 0.519 0.266 0.305
F 0.216 0.976 0.692
Mg has 6 F at 1.93–2.07 Å; Zn has 4 to 6 O/F at 1.87–2.14 Å (uncounted ones from 2.19); Sn has 3 O/F at 2.03–2.26 Å.
By those neighbours, the Mg polyhedra share corners and edges with one another and form chains; the Zn polyhedra share corners and edges with one another and form chains; the Sn polyhedra share corners with one another and form isolated groups. All the bonds between cations and anions together form a three-dimensional network.

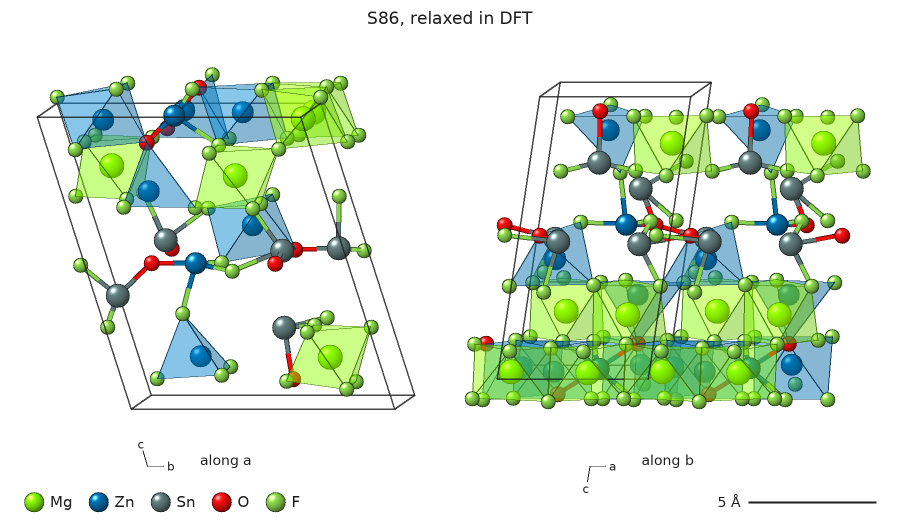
S86, relaxed in DFT, seen along a (left) and along b (right), with its conventional cell outlined. Polyhedra are drawn round Mg and Zn where four to nine neighbours enclose it.

Volume 14.01 Å³/atom. Energy +13.8 meV/atom above DFT's lowest, where the learned potential had +7.9 above its own lowest of these.
On the final k-mesh, 4×3×2, the largest force is 0.032 eV/Å.
The gap is 2.98 eV, and direct.
The valence top lies at k = (0.000, 0.000, 0.000) in the calculated cell's axes, and is 34% Sn s, 26% F p, 18% Sn p and 17% O p. Its inverse masses along x, y and z are 0.64, 0.03 and 0.07 per electron mass.
The conduction bottom lies at k = (0.000, 0.000, 0.000) in the calculated cell's axes, and is 29% Zn s, 28% Sn p, 14% F p, 10% F s and 5% O p. Its inverse masses along x, y and z are 0.86, 0.82 and 1.19 per electron mass.
The relaxation and the bands in r²SCAN+rVV10 took 6463 s on 16 CPU cores (AMD EPYC).
In our DFT code, on that code's own k-mesh, r²SCAN without rVV10 gives a gap of 3.03 eV and the hybrid with 34.3% exact exchange 5.23 eV. That share is 1/ε∞, with ε∞ = 2.92 from r²SCAN's linear response for F1-1, since this one's own ε∞ wasn't calculated. Adding the shift gives 5.18 eV.
The density of states per eV and atom, smeared by 0.1 eV, against the energy in eV from the valence top. An orbital's share counts only what lies in the atoms' spheres. Energies with no states are left out. Columns: total, O p, F p, Zn d, Sn s, Sn p.
-8.0: 0.13 0.01 0.04 0.01 0.02 0.00
-7.8: 0.28 0.03 0.09 0.02 0.05 0.00
-7.6: 0.18 0.02 0.06 0.02 0.03 0.00
-7.4: 0.26 0.01 0.11 0.04 0.02 0.00
-7.2: 0.41 0.01 0.18 0.10 0.01 0.00
-7.0: 0.61 0.02 0.26 0.17 0.01 0.00
-6.8: 0.74 0.03 0.32 0.20 0.01 0.00
-6.6: 0.85 0.03 0.35 0.27 0.01 0.00
-6.4: 1.03 0.03 0.41 0.38 0.01 0.00
-6.2: 1.25 0.04 0.48 0.50 0.01 0.01
-6.0: 1.18 0.03 0.45 0.46 0.00 0.01
-5.8: 1.05 0.03 0.40 0.42 0.00 0.01
-5.6: 1.00 0.03 0.39 0.39 0.00 0.01
-5.4: 1.14 0.03 0.44 0.46 0.00 0.01
-5.2: 1.17 0.02 0.46 0.47 0.00 0.01
-5.0: 1.20 0.02 0.51 0.45 0.00 0.01
-4.8: 1.36 0.02 0.64 0.46 0.00 0.01
-4.6: 1.42 0.02 0.70 0.45 0.00 0.01
-4.4: 1.48 0.02 0.76 0.45 0.00 0.01
-4.2: 1.30 0.03 0.75 0.30 0.00 0.01
-4.0: 1.23 0.04 0.77 0.20 0.00 0.01
-3.8: 1.32 0.04 0.86 0.18 0.00 0.01
-3.6: 1.26 0.04 0.82 0.19 0.00 0.01
-3.4: 1.19 0.03 0.78 0.19 0.00 0.01
-3.2: 0.88 0.03 0.53 0.19 0.00 0.00
-3.0: 0.74 0.04 0.38 0.21 0.01 0.00
-2.8: 0.70 0.05 0.33 0.22 0.01 0.00
-2.6: 0.40 0.07 0.15 0.11 0.01 0.00
-2.4: 0.28 0.07 0.08 0.06 0.01 0.01
-2.2: 0.20 0.05 0.05 0.05 0.00 0.00
-2.0: 0.27 0.09 0.05 0.06 0.00 0.01
-1.8: 0.40 0.14 0.07 0.08 0.01 0.01
-1.6: 0.35 0.11 0.07 0.07 0.01 0.01
-1.4: 0.23 0.06 0.05 0.05 0.01 0.01
-1.2: 0.11 0.03 0.02 0.02 0.01 0.01
-1.0: 0.16 0.03 0.03 0.01 0.03 0.02
-0.8: 0.13 0.02 0.02 0.00 0.02 0.02
-0.6: 0.10 0.01 0.02 0.00 0.02 0.01
-0.4: 0.03 0.01 0.01 0.00 0.01 0.00
-0.2: 0.10 0.01 0.02 0.00 0.02 0.01
0.0: 0.07 0.01 0.01 0.00 0.01 0.01
0.2: 0.01 0.00 0.00 0.00 0.00 0.00
3.0: 0.03 0.00 0.00 0.00 0.00 0.01
3.2: 0.15 0.00 0.01 0.00 0.00 0.03
3.4: 0.11 0.00 0.01 0.00 0.00 0.03
3.6: 0.08 0.00 0.01 0.00 0.00 0.02
3.8: 0.18 0.01 0.02 0.00 0.00 0.04
4.0: 0.16 0.00 0.01 0.00 0.00 0.03
4.2: 0.17 0.00 0.02 0.00 0.00 0.04
4.4: 0.18 0.00 0.02 0.00 0.01 0.04
4.6: 0.17 0.01 0.02 0.00 0.00 0.04
4.8: 0.18 0.01 0.02 0.00 0.00 0.04
5.0: 0.17 0.01 0.02 0.00 0.00 0.04
5.2: 0.16 0.01 0.02 0.00 0.00 0.03
5.4: 0.18 0.01 0.02 0.00 0.00 0.04
5.6: 0.19 0.01 0.02 0.00 0.00 0.04
5.8: 0.18 0.01 0.02 0.00 0.00 0.04
6.0: 0.16 0.01 0.02 0.00 0.00 0.04
6.2: 0.18 0.01 0.02 0.00 0.00 0.04
6.4: 0.20 0.01 0.02 0.00 0.00 0.04
6.6: 0.25 0.01 0.03 0.00 0.00 0.05
6.8: 0.25 0.01 0.03 0.00 0.01 0.05
7.0: 0.22 0.01 0.03 0.00 0.00 0.03
7.2: 0.23 0.02 0.02 0.00 0.00 0.03
7.4: 0.20 0.01 0.02 0.00 0.00 0.02
7.6: 0.26 0.02 0.02 0.00 0.00 0.03
7.8: 0.22 0.01 0.02 0.00 0.00 0.03
8.0: 0.21 0.01 0.02 0.00 0.00 0.03
8.2: 0.23 0.01 0.02 0.00 0.00 0.02
8.4: 0.27 0.01 0.03 0.00 0.00 0.03
8.6: 0.26 0.01 0.03 0.00 0.00 0.03
8.8: 0.28 0.01 0.03 0.00 0.00 0.03
9.0: 0.27 0.01 0.03 0.00 0.00 0.03
9.2: 0.26 0.01 0.03 0.00 0.00 0.02
9.4: 0.28 0.01 0.03 0.00 0.00 0.02
9.6: 0.24 0.01 0.02 0.00 0.00 0.02
9.8: 0.26 0.01 0.02 0.00 0.00 0.02
10.0: 0.27 0.01 0.02 0.00 0.00 0.01
10.2: 0.28 0.01 0.03 0.00 0.00 0.01
10.4: 0.33 0.01 0.03 0.00 0.00 0.02
10.6: 0.31 0.01 0.03 0.00 0.00 0.02
10.8: 0.36 0.01 0.03 0.00 0.00 0.02
11.0: 0.35 0.01 0.03 0.00 0.00 0.01
11.2: 0.37 0.01 0.04 0.00 0.00 0.02
11.4: 0.34 0.01 0.04 0.00 0.00 0.01
11.6: 0.38 0.01 0.04 0.00 0.00 0.01
11.8: 0.36 0.01 0.04 0.00 0.00 0.01
12.0: 0.35 0.01 0.04 0.00 0.00 0.01
12.2: 0.30 0.01 0.03 0.00 0.00 0.01

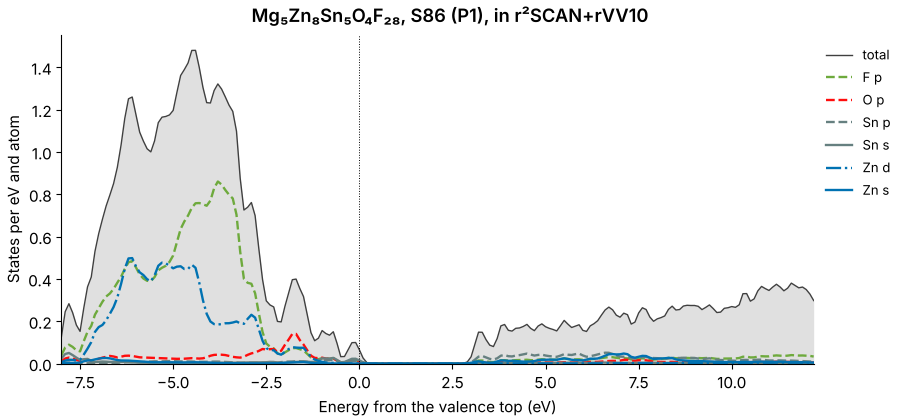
Density of states of S86, smeared by 0.1 eV. The gap on the k-mesh is 2.98 eV. The valence top has most weight on Sn s, and the conduction bottom on Zn s. No bands along a path were calculated for this cell of 50 atoms.
